# The electronic structure of Al3Co2Cu9B2P2Cl36, state by state (part 2 of 2)

The nominal charges in Al3Co2Cu9B2P2Cl36 are Al +3, Co +3, Cu +1, B +3, P +3 and Cl -1. A search with a learned interatomic potential found its low states, of which a few were chosen to stand for the rest. The states were relaxed in DFT (VASP 6.6.1, r²SCAN+rVV10, PAW, a cutoff of 600 eV, no spin-orbit coupling and no U), keeping their symmetry. They were picked by the potential's energies, as the lowest states of the close polymorphs and of some unlike ones, with samples of the orderings, so some low states are left out. The relaxations used a coarser k-mesh than the final energies and bands. Spins started parallel, so other magnetic orders weren't tried here. A structure is given by its space group, its conventional cell in Å and degrees, and one atom of each site, with its Wyckoff position and fractional coordinates. Wave vectors and meshes refer to the primitive cell that was calculated, which isn't always the one printed. An atom's neighbours are those within 1.2 times the distance of its nearest, with each distance scaled by the two atoms' covalent radii, and any within the sum of those radii.

F2-6, an ordering of polymorph F2, has 54 atoms in the cell that was calculated.
Relaxed:
P1; a 11.366, b 11.596, c 11.931, α 65.7, β 65.2, γ 67.4
Al 0.504 0.507 0.502
Al 0.391 0.708 0.054
Al 0.158 0.152 0.185
Co 0.596 0.293 0.941
Co 0.679 0.173 0.667
Cu 0.037 0.873 0.238
Cu 0.493 0.999 0.013
Cu 0.836 0.332 0.360
Cu 0.627 0.789 0.453
Cu 0.286 0.424 0.120
Cu 0.671 0.177 0.214
Cu 0.505 0.028 0.375
Cu 0.764 0.957 0.354
Cu 0.549 0.894 0.720
B 0.960 0.595 0.288
B 0.901 0.783 0.858
P 0.297 0.983 0.593
P 0.055 0.391 0.738
Cl 0.626 0.985 0.807
Cl 0.972 0.801 0.692
Cl 0.824 0.656 0.960
Cl 0.912 0.888 0.921
Cl 0.202 0.839 0.033
Cl 0.524 0.687 0.867
Cl 0.371 0.521 0.195
Cl 0.478 0.787 0.126
Cl 0.803 0.710 0.264
Cl 0.072 0.569 0.129
Cl 0.936 0.434 0.413
Cl 0.037 0.661 0.355
Cl 0.312 0.620 0.489
Cl 0.640 0.477 0.320
Cl 0.477 0.314 0.639
Cl 0.592 0.572 0.588
Cl 0.891 0.519 0.710
Cl 0.179 0.363 0.573
Cl 0.016 0.227 0.861
Cl 0.138 0.453 0.808
Cl 0.397 0.422 0.915
Cl 0.758 0.259 0.751
Cl 0.584 0.091 0.077
Cl 0.689 0.358 0.033
Cl 0.976 0.295 0.156
Cl 0.282 0.134 0.995
Cl 0.248 0.222 0.265
Cl 0.133 0.961 0.314
Cl 0.502 0.210 0.388
Cl 0.878 0.036 0.152
Cl 0.727 0.828 0.556
Cl 0.823 0.129 0.486
Cl 0.098 0.082 0.619
Cl 0.473 0.866 0.354
Cl 0.282 0.797 0.703
Cl 0.342 0.035 0.721
Al has 4 Cl at 2.11–2.21 Å; Co has 4 Cl at 2.21–2.31 Å; Cu has 2 to 4 Cl at 2.16–2.54 Å; B has 3 or 4 Cl at 1.73–1.90 Å; P has 3 or 4 Cl at 1.94–2.15 Å; Cu–Cu contacts of 2.51 Å.
By those neighbours, no two Al share an anion; the Co polyhedra share corners with one another and form isolated groups; the Cu polyhedra share corners with one another and form isolated groups; no two B share an anion; no two P share an anion. All the bonds between cations and anions together form isolated groups and a three-dimensional network.
Volume 23.29 Å³/atom. Energy +7.4 meV/atom above DFT's lowest, where the learned potential had +11.8 above its own lowest of these.
On the final k-mesh, 3×3×3, the largest force is 0.026 eV/Å.
The gap is 1.04 eV, and direct to within 0.005 eV.
The valence top lies at k = (0.333, 0.000, 0.000) in the calculated cell's axes in the down spin, and is 78% Cu d, 11% Cl p and 8% Co d. Its inverse masses along x, y and z are 0.06, 0.05 and 0.16 per electron mass.
The conduction bottom lies at k = (0.000, 0.000, 0.000) in the calculated cell's axes in the down spin, and is 52% Cl p, 33% P s, 7% Cl s and 4% Co d. Its inverse masses along x, y and z are 0.08, 0.21 and 0.27 per electron mass.
The net moment's size is 6.00 μB for the 54 atoms, with Cl 0.00 to 0.07, Co 2.47 to 2.50 and Cu 0.00 to 0.05 in the atoms' spheres.
The relaxation and the bands in r²SCAN+rVV10 took 15141 s on 60 CPU cores (AMD EPYC), not counting earlier runs of it.

F3-1, one ordering of polymorph F3, has 54 atoms in the cell that was calculated.
Its relaxation, from the learned potential's structure, with the volume in Å³/atom, the pressure in GPa, the largest force in eV/Å and the energy in meV/atom above the last step's:
23.979 -0.40 0.660 +3.84
23.503 -0.10 0.672 +3.08
23.291 +0.09 0.052 +0.07
23.286 +0.04 0.024 0.00
Relaxed:
P1; a 11.455, b 11.529, c 11.871, α 67.4, β 65.1, γ 66.2
Al 0.349 0.341 0.298
Al 0.437 0.120 0.756
Al 0.563 0.894 0.189
Co 0.895 0.238 0.514
Co 0.815 0.371 0.781
Cu 0.781 0.941 0.583
Cu 0.703 0.551 0.940
Cu 0.728 0.560 0.378
Cu 0.164 0.197 0.626
Cu 0.230 0.059 0.363
Cu 0.069 0.191 0.983
Cu 0.428 0.629 0.277
Cu 0.857 0.487 0.064
Cu 0.610 0.284 0.424
B 0.110 0.791 0.434
B 0.658 0.688 0.634
P 0.022 0.014 0.030
P 0.218 0.573 0.875
Cl 0.871 0.989 0.196
Cl 0.808 0.140 0.446
Cl 0.683 0.846 0.520
Cl 0.534 0.202 0.325
Cl 0.993 0.818 0.597
Cl 0.956 0.990 0.907
Cl 0.801 0.678 0.937
Cl 0.626 0.987 0.777
Cl 0.095 0.588 0.046
Cl 0.047 0.714 0.374
Cl 0.931 0.429 0.388
Cl 0.751 0.755 0.218
Cl 0.215 0.384 0.478
Cl 0.147 0.506 0.798
Cl 0.029 0.307 0.786
Cl 0.830 0.574 0.643
Cl 0.303 0.156 0.940
Cl 0.264 0.260 0.224
Cl 0.132 0.952 0.315
Cl 0.980 0.299 0.135
Cl 0.437 0.921 0.379
Cl 0.347 0.038 0.687
Cl 0.237 0.745 0.767
Cl 0.086 0.093 0.561
Cl 0.549 0.706 0.797
Cl 0.467 0.818 0.122
Cl 0.369 0.530 0.171
Cl 0.174 0.844 0.051
Cl 0.629 0.485 0.298
Cl 0.585 0.615 0.573
Cl 0.458 0.308 0.627
Cl 0.275 0.681 0.462
Cl 0.748 0.261 0.712
Cl 0.669 0.366 0.980
Cl 0.596 0.071 0.056
Cl 0.392 0.453 0.890
Al has 4 Cl at 2.10–2.17 Å; Co has 4 Cl at 2.23–2.31 Å; Cu has 2 to 4 Cl at 2.13–2.40 Å; B has 4 Cl at 1.80–1.90 Å; P has 3 or 4 Cl at 1.94–2.05 Å; Cu–P contacts of 2.13 Å; Cu–Cu contacts of 2.48 Å.
By those neighbours, no two Al share an anion; the Co polyhedra share corners with one another and form isolated groups; the Cu polyhedra share corners with one another and form isolated groups; no two B share an anion; no two P share an anion. All the bonds between cations and anions together form isolated groups and sheets.

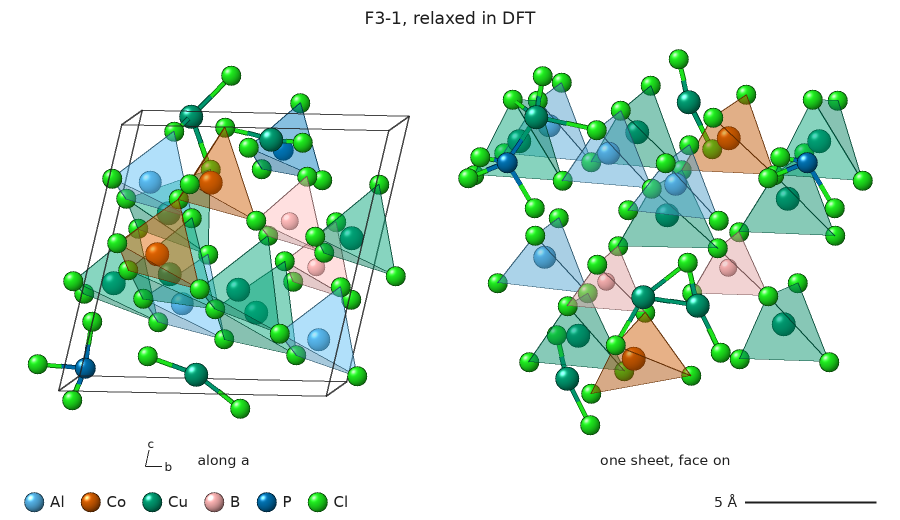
F3-1, relaxed in DFT, seen along a (left) and as one sheet, face on (right), with its conventional cell outlined. Polyhedra are drawn round Al, Co, Cu, B and P where four to nine neighbours enclose it.

Volume 23.29 Å³/atom. Energy +4.7 meV/atom above DFT's lowest, where the learned potential had +5.4 above its own lowest of these.
On the final k-mesh, 3×3×3, the largest force is 0.025 eV/Å.
The gap is 0.69 eV, and direct to within 0.005 eV.
The valence top lies at k = (0.000, 0.000, 0.000) in the calculated cell's axes in the down spin, and is 87% Cu d and 10% Cl p. Its inverse masses along x, y and z are 0.02, 0.06 and 0.02 per electron mass.
The conduction bottom lies at k = (0.333, 0.333, 0.000) in the calculated cell's axes in the down spin, and is 81% Co d, 8% Cl p and 7% Cu d. Its inverse masses along x, y and z are 0.06, 0.01 and 0.04 per electron mass.
The net moment's size is 6.00 μB for the 54 atoms, with Cl 0.00 to 0.08, Co 2.46 and Cu 0.00 to 0.05 in the atoms' spheres.
The relaxation and the bands in r²SCAN+rVV10 took 236.6 CPU core-hours.
The density of states per eV and atom, smeared by 0.1 eV, against the energy in eV from the valence top. An orbital's share counts only what lies in the atoms' spheres. Energies with no states are left out. Columns: total, P p, Cl p, Co d, Cu d, up, down.
-7.6: 0.01 0.00 0.00 0.00 0.00 0.00 0.00
-7.4: 0.24 0.00 0.06 0.00 0.00 0.13 0.11
-7.2: 0.44 0.01 0.12 0.00 0.00 0.22 0.22
-7.0: 0.40 0.02 0.11 0.00 0.00 0.19 0.20
-6.8: 0.47 0.01 0.13 0.00 0.01 0.24 0.23
-6.6: 0.33 0.01 0.09 0.00 0.00 0.17 0.17
-6.4: 0.51 0.00 0.16 0.01 0.00 0.28 0.23
-6.2: 0.71 0.00 0.23 0.01 0.01 0.38 0.33
-6.0: 0.75 0.00 0.24 0.03 0.01 0.41 0.34
-5.8: 0.72 0.00 0.21 0.05 0.02 0.40 0.31
-5.6: 0.82 0.00 0.25 0.04 0.03 0.43 0.38
-5.4: 0.76 0.00 0.24 0.04 0.03 0.40 0.36
-5.2: 0.85 0.00 0.27 0.04 0.04 0.44 0.41
-5.0: 1.06 0.00 0.37 0.03 0.04 0.52 0.55
-4.8: 0.97 0.00 0.34 0.02 0.05 0.46 0.51
-4.6: 1.06 0.00 0.37 0.02 0.06 0.50 0.56
-4.4: 1.13 0.00 0.40 0.02 0.07 0.56 0.58
-4.2: 1.19 0.00 0.43 0.02 0.08 0.59 0.60
-4.0: 1.14 0.00 0.41 0.02 0.09 0.56 0.58
-3.8: 1.14 0.00 0.42 0.02 0.08 0.57 0.56
-3.6: 1.12 0.00 0.42 0.03 0.07 0.54 0.58
-3.4: 0.98 0.00 0.38 0.03 0.05 0.48 0.49
-3.2: 0.90 0.00 0.34 0.05 0.05 0.44 0.45
-3.0: 0.64 0.00 0.22 0.09 0.04 0.38 0.27
-2.8: 0.34 0.00 0.10 0.08 0.02 0.26 0.09
-2.6: 0.64 0.00 0.22 0.08 0.03 0.39 0.24
-2.4: 0.28 0.00 0.09 0.06 0.02 0.20 0.08
-2.2: 0.24 0.00 0.03 0.07 0.08 0.19 0.05
-2.0: 0.36 0.00 0.03 0.04 0.24 0.20 0.16
-1.8: 0.31 0.00 0.02 0.04 0.20 0.12 0.19
-1.6: 0.46 0.00 0.02 0.05 0.33 0.20 0.26
-1.4: 0.52 0.00 0.02 0.07 0.35 0.22 0.30
-1.2: 0.83 0.00 0.03 0.08 0.61 0.39 0.44
-1.0: 1.33 0.00 0.04 0.02 1.13 0.66 0.67
-0.8: 1.47 0.00 0.06 0.01 1.24 0.74 0.74
-0.6: 1.33 0.00 0.07 0.01 1.07 0.66 0.67
-0.4: 1.07 0.00 0.07 0.01 0.84 0.55 0.52
-0.2: 0.60 0.00 0.05 0.01 0.46 0.27 0.33
0.0: 0.36 0.00 0.03 0.00 0.27 0.17 0.19
0.2: 0.02 0.00 0.00 0.00 0.02 0.01 0.01
0.6: 0.07 0.00 0.00 0.04 0.00 0.00 0.06
0.8: 0.21 0.00 0.03 0.08 0.01 0.05 0.16
1.0: 0.15 0.00 0.03 0.05 0.00 0.04 0.11
1.2: 0.10 0.00 0.01 0.07 0.00 0.00 0.10
1.4: 0.12 0.00 0.01 0.09 0.00 0.00 0.12
1.6: 0.08 0.00 0.00 0.06 0.00 0.00 0.08
1.8: 0.01 0.00 0.00 0.01 0.00 0.00 0.01
2.0: 0.01 0.00 0.00 0.00 0.00 0.01 0.01
2.2: 0.29 0.04 0.04 0.00 0.00 0.15 0.14
2.4: 0.26 0.03 0.04 0.00 0.00 0.13 0.13
2.6: 0.19 0.02 0.03 0.00 0.00 0.10 0.10
2.8: 0.17 0.02 0.02 0.00 0.01 0.09 0.09
3.0: 0.16 0.02 0.02 0.00 0.01 0.08 0.08
3.2: 0.07 0.00 0.01 0.00 0.00 0.03 0.03
3.4: 0.07 0.00 0.01 0.00 0.00 0.04 0.04
3.6: 0.08 0.00 0.01 0.00 0.01 0.04 0.04
3.8: 0.14 0.00 0.01 0.00 0.01 0.08 0.06
4.0: 0.25 0.00 0.02 0.00 0.01 0.14 0.12
4.2: 0.35 0.00 0.03 0.00 0.01 0.18 0.17
4.4: 0.36 0.00 0.03 0.00 0.01 0.17 0.19
4.6: 0.39 0.00 0.03 0.00 0.01 0.20 0.19
4.8: 0.48 0.00 0.04 0.00 0.01 0.25 0.24
5.0: 0.57 0.00 0.05 0.00 0.01 0.28 0.29
5.2: 0.56 0.00 0.05 0.00 0.01 0.28 0.28
5.4: 0.64 0.00 0.06 0.00 0.01 0.33 0.31
5.6: 0.65 0.00 0.06 0.00 0.01 0.33 0.33
5.8: 0.61 0.00 0.05 0.00 0.01 0.31 0.30
6.0: 0.59 0.00 0.05 0.00 0.01 0.30 0.30

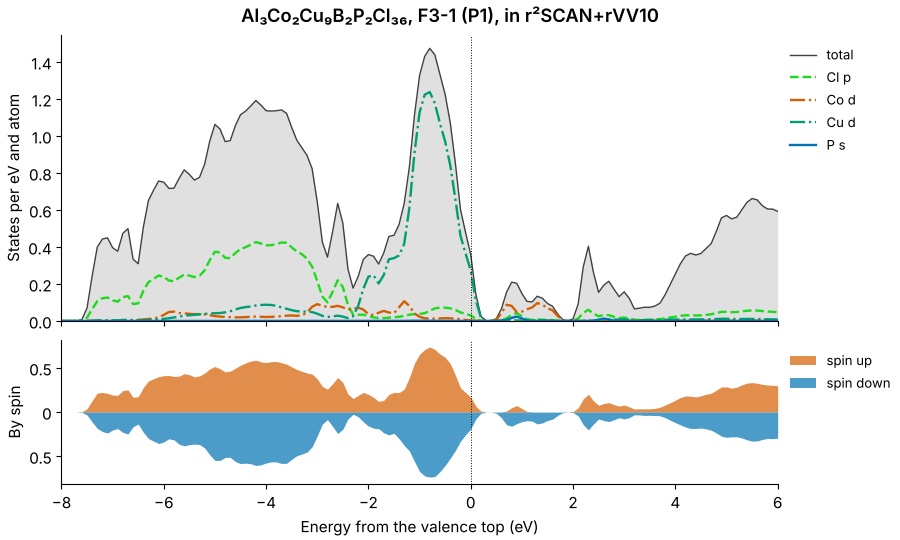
Density of states of F3-1, smeared by 0.1 eV. The gap on the k-mesh is 0.69 eV. The valence top has most weight on Cu d, and the conduction bottom on Co d. No bands along a path were calculated for this cell of 54 atoms.

F3-18, an ordering of polymorph F3, has 54 atoms in the cell that was calculated.
Relaxed:
P1; a 11.423, b 11.576, c 11.771, α 67.9, β 64.8, γ 66.7
Al 0.102 0.789 0.432
Al 0.358 0.336 0.293
Al 0.567 0.888 0.198
Co 0.641 0.684 0.645
Co 0.906 0.248 0.519
Cu 0.759 0.957 0.590
Cu 0.647 0.704 0.906
Cu 0.725 0.549 0.391
Cu 0.199 0.185 0.605
Cu 0.236 0.064 0.357
Cu 0.070 0.183 0.980
Cu 0.440 0.617 0.270
Cu 0.821 0.483 0.084
Cu 0.607 0.279 0.433
B 0.430 0.128 0.753
B 0.833 0.376 0.786
P 0.024 0.005 0.028
P 0.213 0.563 0.876
Cl 0.873 0.985 0.198
Cl 0.808 0.152 0.463
Cl 0.685 0.867 0.507
Cl 0.541 0.198 0.323
Cl 0.968 0.825 0.620
Cl 0.957 0.975 0.910
Cl 0.823 0.673 0.944
Cl 0.591 0.017 0.779
Cl 0.094 0.577 0.050
Cl 0.029 0.694 0.366
Cl 0.937 0.432 0.378
Cl 0.749 0.747 0.231
Cl 0.221 0.382 0.474
Cl 0.141 0.495 0.800
Cl 0.016 0.289 0.781
Cl 0.846 0.537 0.670
Cl 0.308 0.158 0.914
Cl 0.270 0.259 0.218
Cl 0.134 0.971 0.295
Cl 0.985 0.304 0.118
Cl 0.431 0.917 0.388
Cl 0.363 0.050 0.689
Cl 0.230 0.734 0.766
Cl 0.091 0.090 0.562
Cl 0.495 0.714 0.842
Cl 0.472 0.812 0.125
Cl 0.387 0.519 0.161
Cl 0.177 0.839 0.048
Cl 0.642 0.472 0.287
Cl 0.560 0.587 0.574
Cl 0.453 0.288 0.640
Cl 0.291 0.661 0.464
Cl 0.773 0.287 0.726
Cl 0.725 0.383 0.949
Cl 0.601 0.062 0.063
Cl 0.388 0.446 0.886
Al has 4 Cl at 2.10–2.19 Å; Co has 4 Cl at 2.20–2.36 Å; Cu has 2 to 4 Cl at 2.11–2.51 Å; B has 4 Cl at 1.80–1.91 Å; P has 3 or 4 Cl at 1.94–2.04 Å; Cu–P contacts of 2.13 Å.
By those neighbours, no two Al share an anion; no two Co share an anion; the Cu polyhedra share corners with one another and form isolated groups; no two B share an anion; no two P share an anion. All the bonds between cations and anions together form isolated groups and a three-dimensional network.
Volume 23.19 Å³/atom. Energy +11.8 meV/atom above DFT's lowest, where the learned potential had +12.5 above its own lowest of these.
On the final k-mesh, 3×3×3, the largest force is 0.013 eV/Å.
The gap is 0.71 eV, and the smallest direct one 0.72 eV.
The valence top lies at k = (0.000, 0.000, 0.000) in the calculated cell's axes in the down spin, and is 87% Cu d and 10% Cl p. Its inverse masses along x, y and z are 0.04, 0.02 and 0.08 per electron mass.
The conduction bottom lies at k = (0.000, 0.000, 0.333) in the calculated cell's axes in the down spin, and is 58% Co d, 22% Cl p, 11% P s and 5% Cu d. Its inverse masses along x, y and z are 0.11, 0.13 and 0.23 per electron mass.
The net moment's size is 6.00 μB for the 54 atoms, with Cl 0.00 to 0.06, Co 2.44 to 2.46 and Cu 0.00 to 0.09 in the atoms' spheres.
The relaxation and the bands in r²SCAN+rVV10 took 8140 s on 60 CPU cores (Intel(R) Xeon(R) Processor).

F3-2, an ordering of polymorph F3, has 54 atoms in the cell that was calculated.
Its relaxation, from the learned potential's structure, with the volume in Å³/atom, the pressure in GPa, the largest force in eV/Å and the energy in meV/atom above the last step's:
23.890 -0.39 0.657 +3.92
23.415 -0.21 0.673 +3.13
22.916 +0.35 0.086 +0.38
23.323 -0.06 0.042 +0.11
23.233 +0.02 0.062 +0.02
23.234 +0.04 0.036 0.00
Relaxed:
P1; a 11.398, b 11.525, c 11.800, α 67.7, β 65.7, γ 66.9
Al 0.113 0.789 0.428
Al 0.436 0.121 0.756
Al 0.560 0.890 0.194
Co 0.893 0.235 0.511
Co 0.819 0.369 0.775
Cu 0.771 0.946 0.586
Cu 0.713 0.541 0.943
Cu 0.731 0.560 0.383
Cu 0.173 0.197 0.614
Cu 0.238 0.078 0.357
Cu 0.066 0.200 0.975
Cu 0.437 0.610 0.272
Cu 0.838 0.485 0.093
Cu 0.601 0.280 0.423
B 0.656 0.687 0.637
B 0.349 0.341 0.302
P 0.018 0.023 0.023
P 0.215 0.575 0.881
Cl 0.871 0.995 0.192
Cl 0.803 0.139 0.442
Cl 0.681 0.844 0.522
Cl 0.510 0.220 0.321
Cl 0.978 0.818 0.616
Cl 0.950 0.994 0.904
Cl 0.802 0.672 0.947
Cl 0.622 0.988 0.782
Cl 0.095 0.592 0.052
Cl 0.040 0.700 0.355
Cl 0.933 0.425 0.390
Cl 0.748 0.756 0.225
Cl 0.232 0.376 0.457
Cl 0.142 0.505 0.807
Cl 0.037 0.309 0.770
Cl 0.829 0.576 0.644
Cl 0.303 0.156 0.939
Cl 0.274 0.276 0.231
Cl 0.141 0.974 0.296
Cl 0.993 0.304 0.128
Cl 0.433 0.919 0.383
Cl 0.349 0.037 0.684
Cl 0.235 0.746 0.770
Cl 0.084 0.091 0.558
Cl 0.550 0.705 0.799
Cl 0.467 0.806 0.127
Cl 0.375 0.501 0.187
Cl 0.174 0.857 0.041
Cl 0.642 0.477 0.296
Cl 0.583 0.612 0.577
Cl 0.457 0.308 0.627
Cl 0.297 0.657 0.468
Cl 0.747 0.259 0.709
Cl 0.677 0.360 0.976
Cl 0.589 0.067 0.061
Cl 0.389 0.457 0.895
Al has 4 Cl at 2.10–2.18 Å; Co has 4 Cl at 2.22–2.31 Å; Cu has 2 to 4 Cl at 2.14–2.51 Å; B has 4 Cl at 1.83–1.90 Å; P has 3 or 4 Cl at 1.94–2.05 Å; Cu–P contacts of 2.13 Å; Cu–Cu contacts of 2.47 Å.
By those neighbours, no two Al share an anion; the Co polyhedra share corners with one another and form isolated groups; the Cu polyhedra share corners with one another and form isolated groups; no two B share an anion; no two P share an anion. All the bonds between cations and anions together form isolated groups and a three-dimensional network.

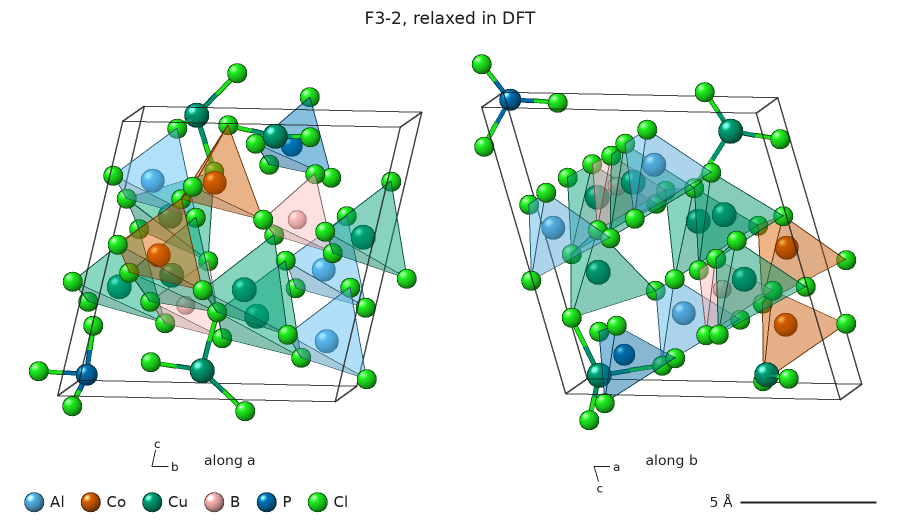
F3-2, relaxed in DFT, seen along a (left) and along b (right), with its conventional cell outlined. Polyhedra are drawn round Al, Co, Cu, B and P where four to nine neighbours enclose it.

Volume 23.23 Å³/atom. Energy +4.3 meV/atom above DFT's lowest, where the learned potential had +5.5 above its own lowest of these.
On the final k-mesh, 3×3×3, the largest force is 0.040 eV/Å.
The gap is 0.69 eV, and the smallest direct one 0.70 eV.
The valence top lies at k = (0.000, 0.333, 0.000) in the calculated cell's axes in the down spin, and is 86% Cu d and 11% Cl p. Its inverse masses along x, y and z are 0.05, 0.01 and 0.07 per electron mass.
The conduction bottom lies at k = (-0.333, 0.333, 0.000) in the calculated cell's axes in the down spin, and is 82% Co d, 8% Cl p and 7% Cu d. Its inverse masses along x, y and z are 0.04, 0.01 and 0.03 per electron mass.
The net moment's size is 6.00 μB for the 54 atoms, with Cl 0.00 to 0.08 and Co 2.46 in the atoms' spheres.
The relaxation and the bands in r²SCAN+rVV10 took 184.53 CPU core-hours.
The density of states per eV and atom, smeared by 0.1 eV, against the energy in eV from the valence top. An orbital's share counts only what lies in the atoms' spheres. Energies with no states are left out. Columns: total, P p, Cl p, Co d, Cu d, up, down.
-7.4: 0.14 0.00 0.04 0.00 0.00 0.08 0.06
-7.2: 0.43 0.01 0.12 0.00 0.00 0.22 0.21
-7.0: 0.67 0.02 0.19 0.00 0.01 0.33 0.34
-6.8: 0.50 0.01 0.14 0.00 0.01 0.25 0.25
-6.6: 0.38 0.01 0.10 0.00 0.01 0.19 0.19
-6.4: 0.33 0.00 0.11 0.01 0.00 0.19 0.14
-6.2: 0.52 0.00 0.17 0.01 0.01 0.31 0.22
-6.0: 0.80 0.00 0.26 0.03 0.01 0.42 0.38
-5.8: 0.77 0.00 0.23 0.06 0.02 0.44 0.33
-5.6: 0.68 0.00 0.21 0.04 0.02 0.36 0.32
-5.4: 0.75 0.00 0.23 0.04 0.03 0.40 0.35
-5.2: 0.90 0.00 0.29 0.03 0.04 0.46 0.44
-5.0: 1.08 0.00 0.37 0.03 0.04 0.50 0.57
-4.8: 1.01 0.00 0.36 0.02 0.05 0.49 0.52
-4.6: 1.10 0.00 0.39 0.02 0.07 0.52 0.58
-4.4: 1.16 0.00 0.41 0.02 0.08 0.57 0.59
-4.2: 1.17 0.00 0.42 0.02 0.08 0.58 0.59
-4.0: 1.09 0.00 0.40 0.02 0.08 0.53 0.56
-3.8: 1.08 0.00 0.39 0.02 0.08 0.55 0.53
-3.6: 1.11 0.00 0.42 0.03 0.07 0.55 0.57
-3.4: 0.97 0.00 0.38 0.03 0.05 0.48 0.50
-3.2: 0.94 0.00 0.35 0.05 0.05 0.48 0.46
-3.0: 0.75 0.00 0.25 0.09 0.05 0.42 0.33
-2.8: 0.38 0.00 0.11 0.07 0.02 0.26 0.11
-2.6: 0.68 0.00 0.24 0.08 0.03 0.42 0.26
-2.4: 0.19 0.00 0.05 0.06 0.01 0.16 0.03
-2.2: 0.20 0.00 0.03 0.07 0.05 0.18 0.03
-2.0: 0.31 0.00 0.02 0.03 0.21 0.17 0.14
-1.8: 0.35 0.00 0.02 0.05 0.24 0.14 0.20
-1.6: 0.42 0.00 0.02 0.05 0.30 0.18 0.25
-1.4: 0.57 0.00 0.02 0.08 0.39 0.24 0.33
-1.2: 0.85 0.00 0.04 0.07 0.64 0.41 0.45
-1.0: 1.42 0.00 0.04 0.02 1.20 0.70 0.72
-0.8: 1.29 0.00 0.05 0.01 1.09 0.65 0.65
-0.6: 1.42 0.00 0.07 0.01 1.15 0.71 0.71
-0.4: 1.10 0.00 0.07 0.02 0.86 0.55 0.55
-0.2: 0.59 0.00 0.05 0.01 0.46 0.28 0.32
0.0: 0.36 0.00 0.03 0.00 0.27 0.17 0.19
0.2: 0.02 0.00 0.00 0.00 0.02 0.01 0.01
0.6: 0.07 0.00 0.00 0.04 0.00 0.00 0.07
0.8: 0.16 0.00 0.02 0.08 0.00 0.02 0.14
1.0: 0.20 0.00 0.04 0.05 0.00 0.07 0.13
1.2: 0.12 0.00 0.01 0.08 0.00 0.00 0.12
1.4: 0.11 0.00 0.01 0.08 0.00 0.00 0.11
1.6: 0.08 0.00 0.00 0.06 0.00 0.00 0.08
1.8: 0.01 0.00 0.00 0.00 0.00 0.00 0.01
2.2: 0.15 0.02 0.02 0.00 0.00 0.08 0.07
2.4: 0.40 0.05 0.06 0.00 0.00 0.20 0.20
2.6: 0.20 0.02 0.03 0.00 0.00 0.10 0.10
2.8: 0.18 0.02 0.02 0.00 0.01 0.09 0.09
3.0: 0.16 0.02 0.02 0.00 0.01 0.08 0.08
3.2: 0.06 0.00 0.01 0.00 0.00 0.03 0.03
3.4: 0.07 0.00 0.01 0.00 0.00 0.04 0.04
3.6: 0.08 0.00 0.01 0.00 0.01 0.04 0.04
3.8: 0.14 0.00 0.01 0.00 0.01 0.08 0.06
4.0: 0.29 0.00 0.03 0.00 0.01 0.16 0.14
4.2: 0.34 0.00 0.03 0.00 0.01 0.17 0.18
4.4: 0.33 0.00 0.03 0.00 0.01 0.16 0.17
4.6: 0.39 0.00 0.03 0.00 0.01 0.20 0.19
4.8: 0.50 0.00 0.04 0.00 0.01 0.25 0.24
5.0: 0.56 0.00 0.05 0.00 0.01 0.29 0.27
5.2: 0.57 0.00 0.05 0.00 0.01 0.28 0.28
5.4: 0.63 0.00 0.06 0.00 0.01 0.32 0.31
5.6: 0.64 0.00 0.06 0.00 0.01 0.32 0.32
5.8: 0.59 0.00 0.05 0.00 0.01 0.30 0.29
6.0: 0.61 0.00 0.05 0.00 0.01 0.31 0.30

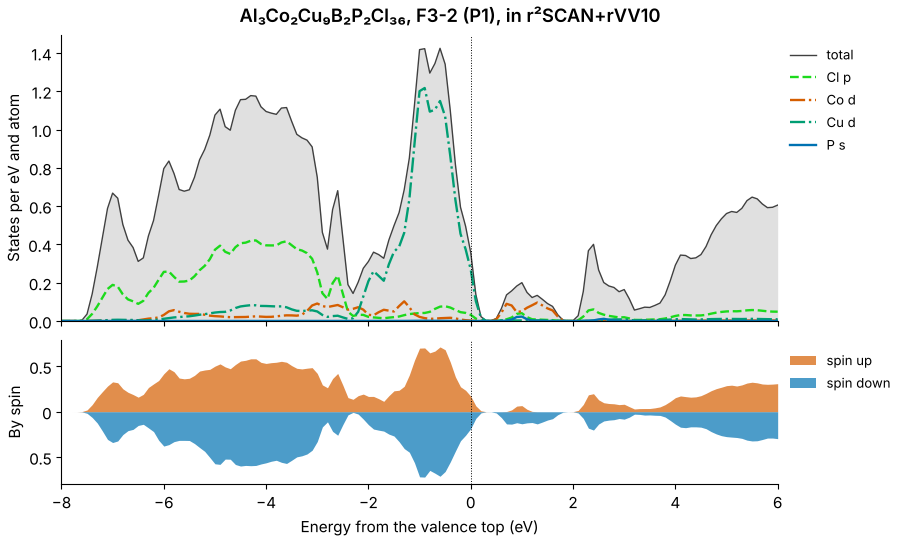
Density of states of F3-2, smeared by 0.1 eV. The gap on the k-mesh is 0.69 eV. The valence top has most weight on Cu d, and the conduction bottom on Co d. No bands along a path were calculated for this cell of 54 atoms.

F3-8, an ordering of polymorph F3, has 54 atoms in the cell that was calculated.
Its relaxation, from the learned potential's structure, with the volume in Å³/atom, the pressure in GPa, the largest force in eV/Å and the energy in meV/atom above the last step's:
24.034 -0.39 0.650 +3.85
23.556 -0.10 0.657 +3.05
23.307 +0.14 0.087 +0.11
23.383 +0.04 0.063 +0.07
23.369 +0.04 0.015 0.00
Relaxed:
P1; a 11.434, b 11.595, c 11.905, α 67.8, β 64.6, γ 66.0
Al 0.650 0.692 0.635
Al 0.348 0.341 0.299
Al 0.564 0.890 0.190
Co 0.901 0.243 0.514
Co 0.821 0.363 0.788
Cu 0.771 0.965 0.583
Cu 0.695 0.547 0.951
Cu 0.739 0.547 0.353
Cu 0.181 0.193 0.626
Cu 0.229 0.062 0.361
Cu 0.084 0.182 0.980
Cu 0.420 0.630 0.280
Cu 0.865 0.481 0.058
Cu 0.598 0.277 0.438
B 0.103 0.798 0.436
B 0.435 0.122 0.755
P 0.029 0.010 0.030
P 0.218 0.571 0.874
Cl 0.873 0.992 0.194
Cl 0.812 0.153 0.441
Cl 0.681 0.872 0.506
Cl 0.533 0.201 0.325
Cl 0.982 0.831 0.599
Cl 0.962 0.991 0.906
Cl 0.798 0.672 0.941
Cl 0.600 0.007 0.772
Cl 0.093 0.586 0.045
Cl 0.040 0.721 0.377
Cl 0.934 0.432 0.386
Cl 0.752 0.752 0.220
Cl 0.215 0.386 0.479
Cl 0.149 0.504 0.796
Cl 0.036 0.299 0.790
Cl 0.847 0.562 0.649
Cl 0.322 0.149 0.917
Cl 0.266 0.260 0.223
Cl 0.129 0.955 0.317
Cl 0.993 0.297 0.128
Cl 0.435 0.921 0.379
Cl 0.360 0.049 0.695
Cl 0.234 0.743 0.767
Cl 0.092 0.097 0.562
Cl 0.527 0.708 0.827
Cl 0.466 0.814 0.126
Cl 0.365 0.529 0.173
Cl 0.176 0.837 0.052
Cl 0.617 0.476 0.303
Cl 0.572 0.604 0.564
Cl 0.453 0.283 0.644
Cl 0.267 0.687 0.466
Cl 0.750 0.262 0.713
Cl 0.668 0.361 0.985
Cl 0.600 0.063 0.056
Cl 0.393 0.452 0.888
Al has 4 Cl at 2.10–2.18 Å; Co has 4 Cl at 2.23–2.32 Å; Cu has 2 to 4 Cl at 2.13–2.55 Å (uncounted ones from 2.60); B has 4 Cl at 1.79–1.90 Å; P has 3 or 4 Cl at 1.94–2.05 Å; Cu–P contacts of 2.13 Å; Cu–Cu contacts of 2.49 Å.
By those neighbours, no two Al share an anion; the Co polyhedra share corners with one another and form isolated groups; the Cu polyhedra share corners with one another and form isolated groups; no two B share an anion; no two P share an anion. All the bonds between cations and anions together form isolated groups and sheets.

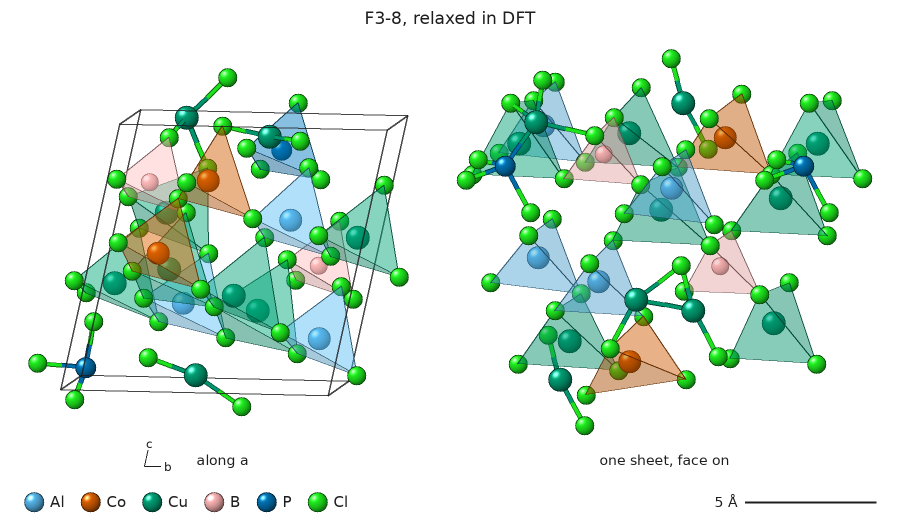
F3-8, relaxed in DFT, seen along a (left) and as one sheet, face on (right), with its conventional cell outlined. Polyhedra are drawn round Al, Co, Cu, B and P where four to nine neighbours enclose it.

Volume 23.37 Å³/atom. Energy +6.8 meV/atom above DFT's lowest, where the learned potential had +7.4 above its own lowest of these.
On the final k-mesh, 3×3×3, the largest force is 0.021 eV/Å.
The gap is 0.70 eV, and direct to within 0.005 eV.
The valence top lies at k = (0.000, 0.000, 0.000) in the calculated cell's axes in the down spin, and is 86% Cu d and 10% Cl p. Its inverse masses along x, y and z are 0.03, 0.08 and 0.01 per electron mass.
The conduction bottom lies at k = (-0.333, 0.333, 0.000) in the calculated cell's axes in the down spin, and is 82% Co d, 8% Cl p and 6% Cu d. Its inverse masses along x, y and z are 0.04, 0.01 and 0.03 per electron mass.
The net moment's size is 6.00 μB for the 54 atoms, with Cl 0.00 to 0.08 and Co 2.46 in the atoms' spheres.
The relaxation and the bands in r²SCAN+rVV10 took 8287 s on 60 CPU cores (AMD EPYC).
The density of states per eV and atom, smeared by 0.1 eV, against the energy in eV from the valence top. An orbital's share counts only what lies in the atoms' spheres. Energies with no states are left out. Columns: total, Cl p, Co d, Cu d, up, down.
-7.6: 0.04 0.01 0.00 0.00 0.03 0.02
-7.4: 0.23 0.06 0.00 0.00 0.11 0.12
-7.2: 0.34 0.09 0.00 0.00 0.17 0.17
-7.0: 0.54 0.15 0.00 0.01 0.27 0.27
-6.8: 0.39 0.11 0.00 0.01 0.20 0.19
-6.6: 0.37 0.10 0.00 0.01 0.19 0.18
-6.4: 0.55 0.18 0.01 0.01 0.29 0.26
-6.2: 0.79 0.25 0.02 0.01 0.44 0.35
-6.0: 0.74 0.23 0.04 0.01 0.41 0.33
-5.8: 0.69 0.20 0.05 0.02 0.40 0.30
-5.6: 0.71 0.22 0.04 0.03 0.37 0.34
-5.4: 0.82 0.25 0.04 0.04 0.42 0.40
-5.2: 0.83 0.27 0.03 0.04 0.43 0.40
-5.0: 1.09 0.39 0.02 0.04 0.53 0.56
-4.8: 0.98 0.35 0.02 0.05 0.46 0.52
-4.6: 1.04 0.36 0.02 0.06 0.50 0.54
-4.4: 1.09 0.38 0.02 0.07 0.53 0.56
-4.2: 1.18 0.42 0.02 0.08 0.58 0.61
-4.0: 1.17 0.42 0.02 0.09 0.58 0.59
-3.8: 1.12 0.41 0.02 0.08 0.57 0.55
-3.6: 1.11 0.42 0.03 0.07 0.54 0.57
-3.4: 1.02 0.39 0.03 0.05 0.50 0.52
-3.2: 1.00 0.38 0.06 0.05 0.50 0.50
-3.0: 0.55 0.18 0.09 0.03 0.34 0.21
-2.8: 0.35 0.10 0.08 0.02 0.27 0.08
-2.6: 0.62 0.22 0.07 0.03 0.37 0.25
-2.4: 0.26 0.08 0.07 0.02 0.20 0.07
-2.2: 0.26 0.03 0.07 0.11 0.19 0.07
-2.0: 0.33 0.02 0.03 0.23 0.18 0.15
-1.8: 0.33 0.02 0.05 0.21 0.12 0.20
-1.6: 0.44 0.02 0.05 0.32 0.20 0.25
-1.4: 0.54 0.02 0.09 0.37 0.22 0.32
-1.2: 0.98 0.03 0.07 0.76 0.48 0.50
-1.0: 1.45 0.05 0.02 1.22 0.71 0.73
-0.8: 1.47 0.07 0.01 1.22 0.73 0.74
-0.6: 1.27 0.07 0.02 1.02 0.63 0.64
-0.4: 0.98 0.07 0.01 0.76 0.49 0.48
-0.2: 0.54 0.04 0.01 0.41 0.25 0.30
0.0: 0.27 0.02 0.00 0.20 0.13 0.14
0.2: 0.02 0.00 0.00 0.01 0.01 0.01
0.6: 0.08 0.01 0.05 0.00 0.00 0.08
0.8: 0.22 0.04 0.08 0.00 0.06 0.16
1.0: 0.14 0.02 0.05 0.00 0.03 0.11
1.2: 0.12 0.01 0.08 0.00 0.00 0.12
1.4: 0.11 0.01 0.08 0.00 0.00 0.11
1.6: 0.07 0.00 0.05 0.00 0.00 0.07
2.0: 0.03 0.00 0.00 0.00 0.01 0.01
2.2: 0.31 0.05 0.00 0.00 0.16 0.15
2.4: 0.23 0.03 0.00 0.00 0.11 0.12
2.6: 0.20 0.03 0.00 0.00 0.10 0.10
2.8: 0.17 0.02 0.00 0.01 0.08 0.09
3.0: 0.15 0.02 0.00 0.01 0.08 0.07
3.2: 0.09 0.01 0.00 0.01 0.05 0.04
3.4: 0.08 0.01 0.00 0.01 0.04 0.04
3.6: 0.08 0.01 0.00 0.01 0.04 0.04
3.8: 0.18 0.02 0.00 0.01 0.09 0.08
4.0: 0.26 0.02 0.00 0.01 0.13 0.12
4.2: 0.34 0.03 0.00 0.01 0.17 0.16
4.4: 0.38 0.03 0.00 0.01 0.19 0.18
4.6: 0.40 0.03 0.00 0.01 0.20 0.20
4.8: 0.50 0.05 0.00 0.01 0.26 0.24
5.0: 0.53 0.05 0.00 0.01 0.27 0.26
5.2: 0.64 0.06 0.00 0.01 0.32 0.32
5.4: 0.65 0.06 0.00 0.01 0.33 0.33
5.6: 0.62 0.05 0.00 0.01 0.31 0.31
5.8: 0.58 0.05 0.00 0.01 0.30 0.29
6.0: 0.55 0.04 0.00 0.01 0.27 0.27
6.2: 0.58 0.04 0.00 0.01 0.30 0.28
6.4: 0.61 0.04 0.00 0.01 0.30 0.30
6.6: 0.55 0.04 0.00 0.01 0.27 0.29
6.8: 0.46 0.03 0.00 0.01 0.21 0.25
7.0: 0.40 0.03 0.00 0.01 0.21 0.20

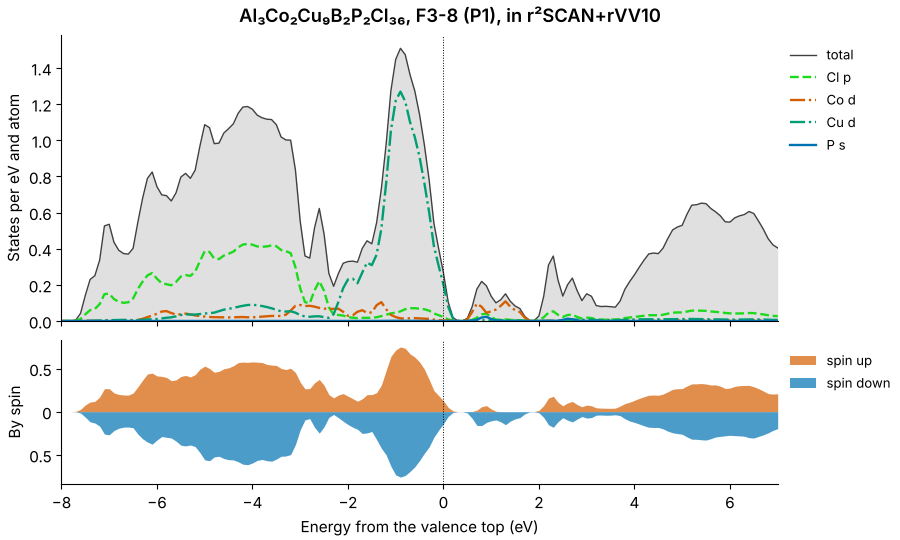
Density of states of F3-8, smeared by 0.1 eV. The gap on the k-mesh is 0.70 eV. The valence top has most weight on Cu d, and the conduction bottom on Co d. No bands along a path were calculated for this cell of 54 atoms.

S1177, an ordered state, has 54 atoms in the cell that was calculated.
Relaxed:
P1; a 11.680, b 12.458, c 12.468, α 95.3, β 114.6, γ 117.4
Al 0.587 0.818 0.183
Al 0.062 0.389 0.020
Al 0.136 0.213 0.462
Co 0.274 0.857 0.387
Co 0.256 0.140 0.914
Cu 0.998 0.924 0.339
Cu 0.151 0.364 0.791
Cu 0.458 0.143 0.412
Cu 0.107 0.481 0.282
Cu 0.475 0.005 0.012
Cu 0.252 0.778 0.119
Cu 0.203 0.033 0.590
Cu 0.211 0.659 0.839
Cu 0.263 0.167 0.156
B 0.813 0.423 0.517
B 0.764 0.591 0.017
P 0.536 0.997 0.874
P 0.674 0.723 0.639
Cl 0.445 0.771 0.261
Cl 0.474 0.695 0.994
Cl 0.757 0.788 0.306
Cl 0.672 0.016 0.196
Cl 0.934 0.310 0.113
Cl 0.953 0.257 0.833
Cl 0.283 0.437 0.139
Cl 0.046 0.552 0.995
Cl 0.236 0.825 0.942
Cl 0.378 0.842 0.709
Cl 0.722 0.992 0.917
Cl 0.577 0.148 0.810
Cl 0.777 0.412 0.640
Cl 0.773 0.287 0.418
Cl 0.138 0.498 0.692
Cl 0.877 0.567 0.488
Cl 0.112 0.841 0.452
Cl 0.190 0.892 0.205
Cl 0.517 0.027 0.509
Cl 0.432 0.287 0.347
Cl 0.813 0.549 0.150
Cl 0.668 0.477 0.868
Cl 0.266 0.676 0.413
Cl 0.812 0.749 0.031
Cl 0.076 0.055 0.969
Cl 0.151 0.979 0.735
Cl 0.472 0.177 0.079
Cl 0.328 0.328 0.882
Cl 0.542 0.669 0.707
Cl 0.568 0.598 0.471
Cl 0.857 0.732 0.748
Cl 0.725 0.892 0.627
Cl 0.987 0.140 0.530
Cl 0.036 0.087 0.271
Cl 0.344 0.227 0.587
Cl 0.201 0.401 0.455
Al has 4 Cl at 2.11–2.20 Å; Co has 4 Cl at 2.24–2.30 Å; Cu has 2 to 4 Cl at 2.12–2.50 Å; B has 3 Cl at 1.73–1.75 Å; P has 3 or 4 Cl at 1.94–2.05 Å; Cu–P contacts of 2.13 Å.
By those neighbours, no two Al share an anion; no two Co share an anion; the Cu polyhedra share corners with one another and form isolated groups; no two B share an anion; no two P share an anion. All the bonds between cations and anions together form isolated groups and a three-dimensional network.
Volume 25.36 Å³/atom. Energy +22.4 meV/atom above DFT's lowest, where the learned potential had +16.9 above its own lowest of these.
On the final k-mesh, 3×3×2, the largest force is 0.014 eV/Å.
The gap is 0.86 eV, and direct to within 0.005 eV.
The valence top lies at k = (0.000, 0.000, 0.500) in the calculated cell's axes in the down spin, and is 84% Cu d, 10% Cl p and 3% Co d. Its inverse masses along x, y and z are 0.01, 0.01 and 0.01 per electron mass.
The conduction bottom lies at k = (0.000, 0.000, 0.000) in the calculated cell's axes in the down spin, and is 56% Cl p, 35% P s and 6% Cl s. Its inverse masses along x, y and z are 0.02, 0.10 and 0.06 per electron mass.
The net moment's size is 6.00 μB for the 54 atoms, with Cl 0.00 to 0.05 and Co 2.46 to 2.48 in the atoms' spheres.
The relaxation and the bands in r²SCAN+rVV10 took 132.62 CPU core-hours.

S166, an ordered state, has 54 atoms in the cell that was calculated.
Relaxed:
P1; a 11.616, b 11.733, c 11.901, α 67.5, β 62.6, γ 66.1
Al 0.710 0.859 0.540
Al 0.486 0.310 0.653
Al 0.244 0.772 0.760
Co 0.035 0.207 0.864
Co 0.782 0.698 0.971
Cu 0.853 0.533 0.729
Cu 0.734 0.260 0.791
Cu 0.589 0.587 0.612
Cu 0.367 0.036 0.705
Cu 0.134 0.483 0.813
Cu 0.890 0.951 0.906
Cu 0.925 0.403 0.025
Cu 0.794 0.657 0.276
Cu 0.325 0.307 0.276
B 0.580 0.099 0.094
B 0.039 0.400 0.307
P 0.385 0.461 0.264
P 0.154 0.950 0.312
Cl 0.069 0.398 0.718
Cl 0.221 0.068 0.902
Cl 0.954 0.134 0.771
Cl 0.886 0.227 0.069
Cl 0.828 0.869 0.811
Cl 0.986 0.566 0.993
Cl 0.714 0.575 0.923
Cl 0.654 0.709 0.182
Cl 0.592 0.267 0.001
Cl 0.748 0.994 0.107
Cl 0.517 0.038 0.023
Cl 0.462 0.105 0.271
Cl 0.372 0.615 0.111
Cl 0.576 0.419 0.250
Cl 0.187 0.388 0.148
Cl 0.269 0.548 0.416
Cl 0.170 0.115 0.191
Cl 0.332 0.844 0.318
Cl 0.090 0.866 0.248
Cl 0.030 0.977 0.484
Cl 0.980 0.575 0.317
Cl 0.107 0.296 0.439
Cl 0.900 0.356 0.321
Cl 0.776 0.446 0.646
Cl 0.747 0.032 0.405
Cl 0.895 0.722 0.563
Cl 0.633 0.777 0.460
Cl 0.564 0.885 0.729
Cl 0.520 0.491 0.523
Cl 0.670 0.180 0.679
Cl 0.416 0.229 0.568
Cl 0.337 0.346 0.839
Cl 0.287 0.946 0.618
Cl 0.419 0.636 0.802
Cl 0.181 0.687 0.672
Cl 0.096 0.812 0.944
Al has 4 Cl at 2.11–2.20 Å; Co has 4 Cl at 2.22–2.32 Å; Cu has 2 to 4 Cl at 2.12–2.45 Å; B has 4 Cl at 1.80–1.92 Å; P has 3 or 4 Cl at 1.93–2.04 Å; Cu–P contacts of 2.12 Å.
By those neighbours, no two Al share an anion; no two Co share an anion; the Cu polyhedra share corners with one another and form isolated groups; no two B share an anion; no two P share an anion. All the bonds between cations and anions together form isolated groups and sheets.
Volume 23.64 Å³/atom. Energy +8.3 meV/atom above DFT's lowest, where the learned potential had +6.8 above its own lowest of these.
On the final k-mesh, 3×3×3, the largest force is 0.037 eV/Å.
The gap is 0.88 eV, and direct to within 0.005 eV.
The valence top lies at k = (0.000, 0.333, 0.333) in the calculated cell's axes in the down spin, and is 87% Cu d and 10% Cl p. Its inverse masses along x, y and z are 0.02, 0.02 and 0.01 per electron mass.
The conduction bottom lies at k = (0.333, 0.333, 0.000) in the calculated cell's axes in the down spin, and is 50% Cl p, 31% P s, 12% Co d and 6% Cl s. Its inverse masses along x, y and z are 0.03, 0.02 and 0.07 per electron mass.
The net moment's size is 6.00 μB for the 54 atoms, with Cl 0.00 to 0.05, Co 2.45 and Cu 0.00 to 0.06 in the atoms' spheres.
The relaxation and the bands in r²SCAN+rVV10 took 230.1 CPU core-hours.

S1808, an ordered state, has 54 atoms in the cell that was calculated.
Relaxed:
P1; a 10.609, b 10.823, c 14.417, α 72.1, β 76.5, γ 62.8
Al 0.075 0.343 0.561
Al 0.590 0.771 0.789
Al 0.512 0.464 0.417
Co 0.900 0.182 0.080
Co 0.329 0.686 0.963
Cu 0.737 0.195 0.272
Cu 0.316 0.457 0.883
Cu 0.043 0.586 0.891
Cu 0.995 0.887 0.062
Cu 0.834 0.551 0.033
Cu 0.403 0.236 0.415
Cu 0.113 0.018 0.913
Cu 0.621 0.001 0.391
Cu 0.735 0.626 0.464
B 0.344 0.096 0.091
B 0.725 0.231 0.785
P 0.824 0.659 0.314
P 0.062 0.908 0.540
Cl 0.082 0.196 0.964
Cl 0.187 0.476 0.782
Cl 0.847 0.402 0.567
Cl 0.815 0.636 0.790
Cl 0.923 0.105 0.498
Cl 0.242 0.247 0.139
Cl 0.187 0.233 0.439
Cl 0.151 0.197 0.692
Cl 0.339 0.933 0.155
Cl 0.453 0.106 0.981
Cl 0.725 0.373 0.345
Cl 0.505 0.613 0.491
Cl 0.674 0.754 0.218
Cl 0.195 0.720 0.108
Cl 0.780 0.325 0.831
Cl 0.909 0.713 0.994
Cl 0.100 0.535 0.520
Cl 0.364 0.558 0.313
Cl 0.440 0.447 0.983
Cl 0.986 0.509 0.249
Cl 0.903 0.809 0.285
Cl 0.733 0.409 0.080
Cl 0.545 0.987 0.724
Cl 0.505 0.763 0.946
Cl 0.559 0.311 0.741
Cl 0.210 0.900 0.602
Cl 0.968 0.093 0.233
Cl 0.480 0.287 0.525
Cl 0.171 0.840 0.852
Cl 0.496 0.676 0.734
Cl 0.150 0.830 0.424
Cl 0.961 0.802 0.633
Cl 0.835 0.053 0.782
Cl 0.677 0.828 0.515
Cl 0.790 0.061 0.051
Cl 0.537 0.180 0.272
Al has 4 Cl at 2.10–2.23 Å; Co has 4 Cl at 2.25–2.31 Å; Cu has 2 or 3 Cl at 2.11–2.44 Å; B has 3 Cl at 1.73–1.75 Å; P has 3 or 4 Cl at 1.94–2.05 Å; Cu–P contacts of 2.14 Å.
By those neighbours, no two Al share an anion; no two Co share an anion; the Cu polyhedra share corners with one another and form isolated groups; no two B share an anion; no two P share an anion. All the bonds between cations and anions together form isolated groups and sheets.
Volume 25.79 Å³/atom. Energy +24.0 meV/atom above DFT's lowest, where the learned potential had +20.7 above its own lowest of these.
On the final k-mesh, 3×3×2, the largest force is 0.016 eV/Å.
The gap is 1.36 eV, and direct to within 0.005 eV.
The valence top lies at k = (0.000, 0.000, 0.500) in the calculated cell's axes in the down spin, and is 85% Cu d, 9% Cl p and 3% Cu s. Its inverse masses along x, y and z are 0.01, 0.01 and 0.00 per electron mass.
The conduction bottom lies at k = (-0.333, 0.333, 0.500) in the calculated cell's axes in the down spin, and is 88% Co d, 6% Cl p and 3% Cu d. Its inverse masses along x, y and z are 0.01, 0.03 and 0.00 per electron mass.
The net moment's size is 6.00 μB for the 54 atoms, with Co 2.47 to 2.50 in the atoms' spheres.
The relaxation and the bands in r²SCAN+rVV10 took 213.72 CPU core-hours.

S186, an ordered state, has 54 atoms in the cell that was calculated.
Its relaxation, from the learned potential's structure, with the volume in Å³/atom, the pressure in GPa, the largest force in eV/Å and the energy in meV/atom above the last step's:
24.040 -0.38 0.675 +5.22
23.562 -0.09 0.679 +4.19
23.242 +0.07 0.118 +0.99
23.162 +0.10 0.158 +0.56
23.114 +0.10 0.301 +0.46
23.130 +0.06 0.134 +0.27
23.161 +0.02 0.137 +0.11
23.168 +0.01 0.110 +0.09
23.115 +0.13 0.082 +0.08
23.134 +0.11 0.033 0.00
Relaxed:
P1; a 11.373, b 11.561, c 11.710, α 65.3, β 69.0, γ 66.6
Al 0.911 0.551 0.206
Al 0.664 0.666 0.664
Al 0.466 0.767 0.101
Co 0.254 0.899 0.528
Co 0.112 0.423 0.767
Cu 0.291 0.100 0.923
Cu 0.169 0.234 0.350
Cu 0.190 0.665 0.139
Cu 0.832 0.308 0.839
Cu 0.085 0.695 0.667
Cu 0.796 0.601 0.935
Cu 0.573 0.710 0.376
Cu 0.391 0.540 0.716
Cu 0.201 0.150 0.601
B 0.018 0.990 0.995
B 0.561 0.215 0.861
P 0.793 0.102 0.425
P 0.333 0.311 0.278
Cl 0.190 0.523 0.844
Cl 0.138 0.834 0.959
Cl 0.476 0.645 0.789
Cl 0.339 0.472 0.101
Cl 0.867 0.965 0.109
Cl 0.039 0.363 0.181
Cl 0.398 0.195 0.978
Cl 0.214 0.034 0.331
Cl 0.999 0.622 0.289
Cl 0.913 0.927 0.418
Cl 0.284 0.737 0.235
Cl 0.073 0.575 0.575
Cl 0.859 0.174 0.504
Cl 0.786 0.477 0.646
Cl 0.037 0.297 0.522
Cl 0.098 0.058 0.061
Cl 0.748 0.750 0.739
Cl 0.675 0.060 0.840
Cl 0.058 0.888 0.672
Cl 0.877 0.692 0.022
Cl 0.624 0.290 0.935
Cl 0.596 0.575 0.085
Cl 0.920 0.396 0.921
Cl 0.784 0.221 0.250
Cl 0.548 0.856 0.173
Cl 0.507 0.172 0.245
Cl 0.987 0.109 0.832
Cl 0.661 0.794 0.466
Cl 0.370 0.386 0.387
Cl 0.375 0.689 0.510
Cl 0.731 0.516 0.343
Cl 0.530 0.337 0.699
Cl 0.362 0.971 0.602
Cl 0.257 0.238 0.724
Cl 0.618 0.086 0.525
Cl 0.436 0.894 0.912
Al has 4 Cl at 2.13–2.17 Å; Co has 4 Cl at 2.26–2.32 Å; Cu has 3 or 4 Cl at 2.15–2.49 Å; B has 4 Cl at 1.80–1.89 Å; P has 3 or 4 Cl at 1.94–2.13 Å; Cu–P contacts of 2.13 Å.
By those neighbours, no two Al share an anion; no two Co share an anion; the Cu polyhedra share corners with one another and form isolated groups; no two B share an anion; no two P share an anion. All the bonds between cations and anions together form isolated groups and a three-dimensional network.

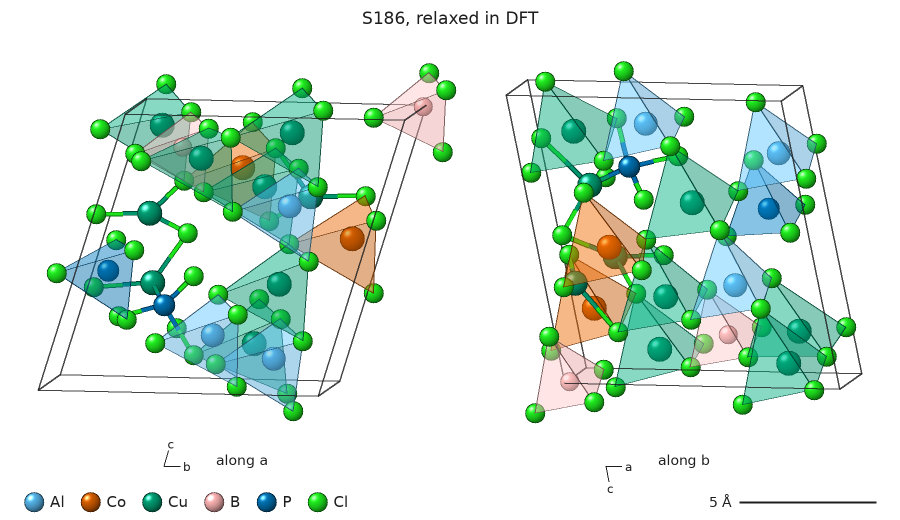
S186, relaxed in DFT, seen along a (left) and along b (right), with its conventional cell outlined. Polyhedra are drawn round Al, Co, Cu, B and P where four to nine neighbours enclose it.

Volume 23.13 Å³/atom. Energy +5.1 meV/atom above DFT's lowest, where the learned potential had +7.3 above its own lowest of these.
On the final k-mesh, 3×3×3, the largest force is 0.033 eV/Å.
The gap is 1.19 eV, and direct to within 0.005 eV.
The valence top lies at k = (0.000, 0.333, 0.333) in the calculated cell's axes in the down spin, and is 77% Cu d, 10% Cl p and 10% Co d. Its inverse masses along x, y and z are 0.06, 0.05 and 0.02 per electron mass.
The conduction bottom lies at k = (0.000, 0.333, 0.000) in the calculated cell's axes in the down spin, and is 44% Cl p, 26% P s, 21% Co d and 5% Cl s. Its inverse masses along x, y and z are 0.20, 0.05 and 0.01 per electron mass.
The net moment's size is 6.00 μB for the 54 atoms, with Cl 0.00 to 0.05, Co 2.44 to 2.48 and Cu 0.00 to 0.07 in the atoms' spheres.
The relaxation and the bands in r²SCAN+rVV10 took 7676 s on 60 CPU cores (AMD EPYC).
The density of states per eV and atom, smeared by 0.1 eV, against the energy in eV from the valence top. An orbital's share counts only what lies in the atoms' spheres. Energies with no states are left out. Columns: total, P p, Cl p, Co d, Cu d, up, down.
-7.4: 0.07 0.00 0.02 0.00 0.00 0.03 0.03
-7.2: 0.45 0.02 0.12 0.00 0.00 0.23 0.23
-7.0: 0.38 0.01 0.10 0.00 0.00 0.19 0.19
-6.8: 0.20 0.00 0.05 0.00 0.00 0.10 0.10
-6.6: 0.31 0.01 0.08 0.00 0.01 0.15 0.15
-6.4: 0.12 0.00 0.04 0.00 0.00 0.06 0.06
-6.2: 0.45 0.00 0.14 0.00 0.00 0.23 0.22
-6.0: 0.85 0.00 0.27 0.01 0.01 0.45 0.40
-5.8: 0.81 0.00 0.26 0.01 0.01 0.42 0.39
-5.6: 0.84 0.00 0.27 0.02 0.02 0.44 0.40
-5.4: 0.90 0.00 0.28 0.03 0.03 0.47 0.43
-5.2: 0.94 0.00 0.29 0.07 0.03 0.54 0.41
-5.0: 0.82 0.00 0.25 0.07 0.03 0.50 0.32
-4.8: 0.92 0.00 0.31 0.02 0.04 0.47 0.46
-4.6: 1.07 0.00 0.38 0.02 0.05 0.50 0.57
-4.4: 1.06 0.00 0.38 0.02 0.06 0.50 0.56
-4.2: 1.25 0.00 0.44 0.02 0.09 0.58 0.67
-4.0: 1.29 0.00 0.46 0.02 0.11 0.60 0.70
-3.8: 1.16 0.00 0.42 0.02 0.11 0.58 0.58
-3.6: 1.02 0.00 0.37 0.02 0.08 0.50 0.52
-3.4: 1.01 0.00 0.38 0.02 0.07 0.49 0.51
-3.2: 0.99 0.00 0.38 0.02 0.06 0.48 0.50
-3.0: 0.77 0.00 0.30 0.01 0.04 0.36 0.41
-2.8: 0.53 0.00 0.20 0.02 0.04 0.24 0.29
-2.6: 0.53 0.00 0.17 0.07 0.04 0.34 0.19
-2.4: 0.58 0.00 0.16 0.14 0.05 0.43 0.15
-2.2: 0.42 0.00 0.06 0.16 0.10 0.37 0.05
-2.0: 0.29 0.00 0.03 0.06 0.14 0.19 0.10
-1.8: 0.14 0.00 0.01 0.02 0.09 0.08 0.06
-1.6: 0.16 0.00 0.01 0.01 0.11 0.06 0.10
-1.4: 0.26 0.00 0.02 0.03 0.16 0.13 0.13
-1.2: 0.54 0.00 0.02 0.09 0.37 0.20 0.34
-1.0: 1.16 0.00 0.03 0.07 0.94 0.58 0.58
-0.8: 1.73 0.00 0.07 0.05 1.41 0.84 0.88
-0.6: 1.71 0.00 0.09 0.03 1.37 0.84 0.87
-0.4: 1.28 0.00 0.08 0.03 1.00 0.64 0.64
-0.2: 0.95 0.00 0.07 0.03 0.71 0.47 0.48
0.0: 0.50 0.00 0.04 0.02 0.36 0.22 0.28
0.2: 0.03 0.00 0.00 0.00 0.02 0.01 0.02
1.0: 0.01 0.00 0.00 0.00 0.00 0.00 0.01
1.2: 0.14 0.00 0.04 0.01 0.00 0.07 0.08
1.4: 0.16 0.00 0.02 0.09 0.01 0.02 0.13
1.6: 0.35 0.00 0.02 0.24 0.01 0.00 0.35
1.8: 0.08 0.00 0.01 0.06 0.00 0.00 0.08
2.0: 0.10 0.01 0.02 0.00 0.01 0.05 0.05
2.2: 0.08 0.01 0.01 0.00 0.01 0.04 0.04
2.4: 0.04 0.01 0.01 0.00 0.00 0.02 0.02
2.6: 0.40 0.05 0.06 0.00 0.00 0.20 0.19
2.8: 0.41 0.05 0.06 0.00 0.01 0.20 0.21
3.0: 0.08 0.01 0.01 0.00 0.00 0.04 0.04
3.2: 0.01 0.00 0.00 0.00 0.00 0.00 0.00
3.4: 0.03 0.00 0.00 0.00 0.00 0.02 0.01
3.6: 0.07 0.00 0.01 0.00 0.00 0.03 0.04
3.8: 0.07 0.00 0.01 0.00 0.00 0.03 0.03
4.0: 0.12 0.00 0.01 0.00 0.00 0.07 0.05
4.2: 0.26 0.00 0.02 0.00 0.01 0.13 0.13
4.4: 0.32 0.00 0.03 0.00 0.01 0.16 0.16
4.6: 0.34 0.00 0.03 0.00 0.01 0.17 0.16
4.8: 0.41 0.00 0.04 0.00 0.01 0.21 0.20
5.0: 0.55 0.00 0.05 0.00 0.01 0.28 0.27
5.2: 0.55 0.00 0.05 0.00 0.01 0.27 0.27
5.4: 0.60 0.00 0.05 0.00 0.01 0.30 0.30
5.6: 0.62 0.00 0.06 0.00 0.01 0.32 0.30
5.8: 0.62 0.00 0.05 0.00 0.01 0.32 0.30
6.0: 0.59 0.00 0.05 0.00 0.01 0.31 0.28
6.2: 0.58 0.00 0.05 0.00 0.01 0.29 0.29
6.4: 0.57 0.00 0.05 0.00 0.01 0.29 0.28
6.6: 0.60 0.00 0.05 0.00 0.01 0.29 0.30
6.8: 0.56 0.00 0.04 0.00 0.01 0.27 0.29
7.0: 0.55 0.00 0.04 0.00 0.01 0.27 0.28

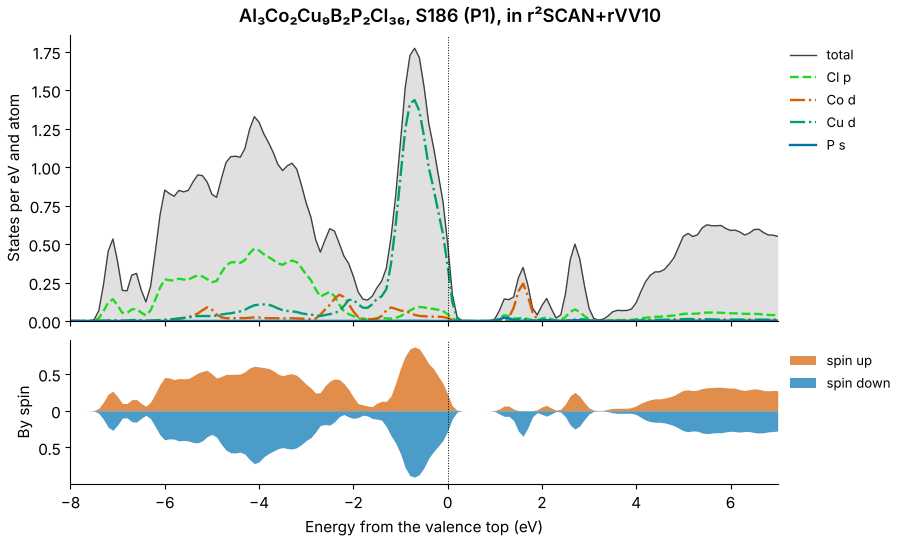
Density of states of S186, smeared by 0.1 eV. The gap on the k-mesh is 1.19 eV. The valence top has most weight on Cu d, and the conduction bottom on Cl p. No bands along a path were calculated for this cell of 54 atoms.

S1978, an ordered state, has 54 atoms in the cell that was calculated.
Relaxed:
P1; a 9.669, b 12.113, c 12.994, α 109.5, β 102.7, γ 91.1
Al 0.864 0.172 0.825
Al 0.876 0.868 0.127
Al 0.284 0.843 0.849
Co 0.309 0.240 0.608
Co 0.360 0.400 0.948
Cu 0.191 0.099 0.757
Cu 0.116 0.812 0.399
Cu 0.280 0.000 0.460
Cu 0.378 0.147 0.383
Cu 0.259 0.611 0.208
Cu 0.020 0.043 0.443
Cu 0.586 0.270 0.962
Cu 0.592 0.954 0.980
Cu 0.841 0.039 0.980
B 0.632 0.849 0.422
B 0.036 0.496 0.379
P 0.785 0.569 0.766
P 0.583 0.340 0.259
Cl 0.607 0.774 0.279
Cl 0.995 0.221 0.992
Cl 0.093 0.228 0.487
Cl 0.114 0.922 0.769
Cl 0.990 0.192 0.713
Cl 0.653 0.773 0.516
Cl 0.773 0.994 0.777
Cl 0.627 0.002 0.473
Cl 0.832 0.445 0.641
Cl 0.901 0.564 0.906
Cl 0.826 0.721 0.752
Cl 0.583 0.545 0.761
Cl 0.997 0.919 0.025
Cl 0.351 0.067 0.643
Cl 0.519 0.482 0.370
Cl 0.294 0.710 0.382
Cl 0.261 0.975 0.284
Cl 0.976 0.736 0.183
Cl 0.961 0.895 0.487
Cl 0.846 0.018 0.260
Cl 0.118 0.389 0.293
Cl 0.481 0.290 0.534
Cl 0.885 0.550 0.320
Cl 0.102 0.548 0.524
Cl 0.466 0.852 0.780
Cl 0.737 0.289 0.366
Cl 0.686 0.276 0.812
Cl 0.670 0.788 0.016
Cl 0.676 0.144 0.052
Cl 0.207 0.669 0.823
Cl 0.414 0.213 0.229
Cl 0.360 0.943 0.025
Cl 0.584 0.469 0.046
Cl 0.340 0.207 0.930
Cl 0.304 0.395 0.765
Cl 0.203 0.511 0.034
Al has 4 Cl at 2.11–2.17 Å; Co has 4 Cl at 2.24–2.31 Å; Cu has 2 to 4 Cl at 2.11–2.58 Å (uncounted ones from 2.67); B has 3 Cl at 1.74–1.75 Å; P has 3 or 4 Cl at 1.94–2.11 Å.
By those neighbours, no two Al share an anion; the Co polyhedra share corners with one another and form isolated groups; the Cu polyhedra share corners with one another and form isolated groups; no two B share an anion; no two P share an anion. All the bonds between cations and anions together form isolated groups and a three-dimensional network.
Volume 25.78 Å³/atom. Energy +24.1 meV/atom above DFT's lowest, where the learned potential had +21.8 above its own lowest of these.
On the final k-mesh, 3×2×2, the largest force is 0.010 eV/Å.
The gap is 1.09 eV, and direct to within 0.005 eV.
The valence top lies at k = (0.333, 0.500, 0.000) in the calculated cell's axes in the down spin, and is 89% Cu d and 10% Cl p. Its inverse masses along x, y and z are 0.04, 0.02 and 0.04 per electron mass.
The conduction bottom lies at k = (0.333, 0.000, 0.000) in the calculated cell's axes in the down spin, and is 50% Cl p, 30% P s, 12% Co d and 5% Cl s. Its inverse masses along x, y and z are 0.13, 0.03 and 0.02 per electron mass.
The net moment's size is 6.00 μB for the 54 atoms, with Cl 0.00 to 0.07, Co 2.46 and Cu 0.00 to 0.07 in the atoms' spheres.
The relaxation and the bands in r²SCAN+rVV10 took 217.4 CPU core-hours.

S2029, an ordered state, has 54 atoms in the cell that was calculated.
Relaxed:
P1; a 9.622, b 10.308, c 15.181, α 96.7, β 105.8, γ 109.2
Al 0.013 0.638 0.841
Al 0.783 0.570 0.404
Al 0.313 0.028 0.610
Co 0.401 0.520 0.728
Co 0.675 0.260 0.062
Cu 0.728 0.480 0.901
Cu 0.514 0.216 0.852
Cu 0.443 0.701 0.944
Cu 0.315 0.333 0.506
Cu 0.601 0.575 0.062
Cu 0.963 0.344 0.289
Cu 0.513 0.806 0.656
Cu 0.105 0.430 0.529
Cu 0.830 0.839 0.579
B 0.401 0.719 0.276
B 0.738 0.132 0.438
P 0.107 0.989 0.153
P 0.032 0.150 0.927
Cl 0.200 0.597 0.941
Cl 0.467 0.413 0.851
Cl 0.538 0.493 0.364
Cl 0.905 0.725 0.927
Cl 0.561 0.780 0.238
Cl 0.860 0.415 0.020
Cl 0.141 0.409 0.673
Cl 0.479 0.746 0.803
Cl 0.040 0.851 0.233
Cl 0.512 0.068 0.944
Cl 0.766 0.873 0.700
Cl 0.150 0.063 0.668
Cl 0.873 0.538 0.292
Cl 0.143 0.292 0.044
Cl 0.545 0.130 0.712
Cl 0.525 0.375 0.098
Cl 0.511 0.509 0.617
Cl 0.905 0.126 0.415
Cl 0.830 0.032 0.930
Cl 0.003 0.240 0.821
Cl 0.184 0.441 0.407
Cl 0.294 0.947 0.134
Cl 0.822 0.445 0.764
Cl 0.678 0.788 0.049
Cl 0.723 0.115 0.548
Cl 0.406 0.796 0.385
Cl 0.223 0.175 0.254
Cl 0.594 0.155 0.352
Cl 0.159 0.042 0.912
Cl 0.105 0.762 0.756
Cl 0.882 0.801 0.453
Cl 0.297 0.108 0.482
Cl 0.284 0.807 0.574
Cl 0.876 0.487 0.519
Cl 0.806 0.172 0.171
Cl 0.229 0.584 0.201
Al has 4 Cl at 2.09–2.20 Å; Co has 4 Cl at 2.24–2.31 Å; Cu has 2 to 4 Cl at 2.11–2.52 Å; B has 3 Cl at 1.73–1.75 Å; P has 3 or 4 Cl at 1.94–2.07 Å.
By those neighbours, no two Al share an anion; no two Co share an anion; the Cu polyhedra share corners with one another and form isolated groups; no two B share an anion; no two P share an anion. All the bonds between cations and anions together form isolated groups and a three-dimensional network.
Volume 24.69 Å³/atom. Energy +29.8 meV/atom above DFT's lowest, where the learned potential had +22.2 above its own lowest of these.
On the final k-mesh, 3×3×2, the largest force is 0.016 eV/Å.
The gap is 1.20 eV, and direct to within rounding.
The valence top lies at k = (0.000, 0.333, 0.500) in the calculated cell's axes in the down spin, and is 81% Cu d, 12% Cl p and 4% Co d. Its inverse masses along x, y and z are 0.08, 0.01 and 0.10 per electron mass.
The conduction bottom lies at k = (0.000, 0.333, 0.000) in the calculated cell's axes in the down spin, and is 59% Co d, 22% Cl p, 12% P s and 4% Cu d. Its inverse masses along x, y and z are 0.15, 0.07 and 0.01 per electron mass.
The net moment's size is 6.00 μB for the 54 atoms, with Co 2.46 to 2.48 in the atoms' spheres.
The relaxation and the bands in r²SCAN+rVV10 took 204.7 CPU core-hours.

S2437, an ordered state, has 54 atoms in the cell that was calculated.
Relaxed:
P1; a 9.819, b 9.875, c 14.207, α 77.5, β 70.4, γ 77.6
Al 0.311 0.116 0.022
Al 0.754 0.995 0.259
Al 0.221 0.858 0.470
Co 0.968 0.456 0.333
Co 0.359 0.365 0.578
Cu 0.989 0.031 0.984
Cu 0.457 0.894 0.215
Cu 0.890 0.759 0.449
Cu 0.686 0.322 0.435
Cu 0.074 0.206 0.520
Cu 0.569 0.120 0.759
Cu 0.344 0.680 0.673
Cu 0.772 0.544 0.892
Cu 0.970 0.501 0.111
B 0.852 0.234 0.794
B 0.661 0.769 0.702
P 0.097 0.696 0.862
P 0.559 0.568 0.139
Cl 0.019 0.188 0.837
Cl 0.895 0.190 0.451
Cl 0.362 0.231 0.870
Cl 0.179 0.249 0.127
Cl 0.515 0.025 0.054
Cl 0.267 0.176 0.584
Cl 0.807 0.126 0.112
Cl 0.592 0.108 0.367
Cl 0.950 0.922 0.302
Cl 0.790 0.068 0.794
Cl 0.266 0.004 0.330
Cl 0.055 0.959 0.587
Cl 0.817 0.390 0.260
Cl 0.571 0.620 0.706
Cl 0.057 0.612 0.191
Cl 0.802 0.564 0.459
Cl 0.168 0.363 0.382
Cl 0.932 0.453 0.981
Cl 0.479 0.460 0.420
Cl 0.219 0.509 0.687
Cl 0.572 0.278 0.619
Cl 0.478 0.391 0.150
Cl 0.897 0.339 0.666
Cl 0.699 0.336 0.882
Cl 0.422 0.794 0.506
Cl 0.205 0.943 0.027
Cl 0.715 0.877 0.575
Cl 0.530 0.887 0.791
Cl 0.829 0.694 0.743
Cl 0.679 0.811 0.245
Cl 0.210 0.860 0.771
Cl 0.938 0.816 0.973
Cl 0.245 0.602 0.938
Cl 0.132 0.683 0.460
Cl 0.558 0.665 0.992
Cl 0.368 0.692 0.215
Al has 4 Cl at 2.11–2.17 Å; Co has 4 Cl at 2.22–2.34 Å; Cu has 3 to 5 Cl at 2.17–2.61 Å; B has 4 Cl at 1.84–1.88 Å; P has 3 Cl at 2.02–2.16 Å.
By those neighbours, no two Al share an anion; no two Co share an anion; the Cu polyhedra share corners with one another and form isolated groups; no two B share an anion; no two P share an anion. All the bonds between cations and anions together form a three-dimensional network.
Volume 23.17 Å³/atom. Energy +11.6 meV/atom above DFT's lowest, where the learned potential had +25.5 above its own lowest of these.
On the final k-mesh, 3×3×2, the largest force is 0.034 eV/Å.
The gap is 0.07 eV, and the smallest direct one 0.09 eV.
The valence top lies at k = (0.000, 0.000, 0.000) in the calculated cell's axes in the down spin, and is 80% Cu d, 11% Cl p and 7% Co d. Its inverse masses along x, y and z are 0.10, 0.04 and 0.02 per electron mass.
The conduction bottom lies at k = (0.333, 0.000, 0.000) in the calculated cell's axes in the down spin, and is 71% Cu d, 16% Cl p and 11% Co d. Its inverse masses along x, y and z are 0.15, 0.01 and 0.09 per electron mass.
The net moment's size is 8.00 μB for the 54 atoms, with Cl 0.00 to 0.10, Co 2.52 to 2.55 and Cu 0.00 to 0.42 in the atoms' spheres.
The relaxation and the bands in r²SCAN+rVV10 took 352.33 CPU core-hours.

S2641, an ordered state, has 54 atoms in the cell that was calculated.
Relaxed:
P1; a 9.011, b 11.252, c 14.847, α 97.4, β 106.5, γ 107.0
Al 0.435 0.531 0.721
Al 0.065 0.617 0.907
Al 0.993 0.663 0.430
Co 0.623 0.274 0.046
Co 0.334 0.062 0.617
Cu 0.709 0.371 0.840
Cu 0.394 0.217 0.791
Cu 0.454 0.758 0.984
Cu 0.256 0.242 0.516
Cu 0.594 0.597 0.088
Cu 0.896 0.338 0.282
Cu 0.450 0.854 0.619
Cu 0.019 0.432 0.529
Cu 0.795 0.866 0.513
B 0.372 0.570 0.278
B 0.680 0.178 0.426
P 0.110 0.963 0.152
P 0.954 0.096 0.898
Cl 0.211 0.512 0.971
Cl 0.497 0.458 0.850
Cl 0.926 0.834 0.418
Cl 0.954 0.700 0.992
Cl 0.447 0.711 0.243
Cl 0.828 0.370 0.993
Cl 0.177 0.497 0.691
Cl 0.570 0.730 0.759
Cl 0.121 0.841 0.243
Cl 0.411 0.131 0.919
Cl 0.701 0.930 0.617
Cl 0.175 0.178 0.651
Cl 0.869 0.536 0.288
Cl 0.103 0.193 0.026
Cl 0.594 0.189 0.719
Cl 0.506 0.406 0.105
Cl 0.480 0.437 0.601
Cl 0.668 0.027 0.373
Cl 0.728 0.041 0.898
Cl 0.982 0.205 0.808
Cl 0.080 0.326 0.419
Cl 0.337 0.995 0.133
Cl 0.872 0.507 0.772
Cl 0.685 0.794 0.090
Cl 0.786 0.243 0.550
Cl 0.493 0.539 0.380
Cl 0.158 0.131 0.248
Cl 0.599 0.270 0.355
Cl 0.006 0.946 0.860
Cl 0.245 0.770 0.874
Cl 0.251 0.699 0.459
Cl 0.329 0.078 0.468
Cl 0.252 0.881 0.667
Cl 0.894 0.582 0.532
Cl 0.747 0.180 0.156
Cl 0.178 0.459 0.209
Al has 4 Cl at 2.10–2.21 Å; Co has 4 Cl at 2.23–2.32 Å; Cu has 2 to 4 Cl at 2.11–2.56 Å (uncounted ones from 2.64); B has 3 Cl at 1.74–1.76 Å; P has 3 or 4 Cl at 1.94–2.07 Å.
By those neighbours, no two Al share an anion; no two Co share an anion; the Cu polyhedra share corners and edges with one another and form isolated groups; no two B share an anion; no two P share an anion. All the bonds between cations and anions together form isolated groups and a three-dimensional network.
Volume 24.87 Å³/atom. Energy +36.6 meV/atom above DFT's lowest, where the learned potential had +28.1 above its own lowest of these.
On the final k-mesh, 3×3×2, the largest force is 0.035 eV/Å.
The gap is 1.18 eV, and direct to within 0.005 eV.
The valence top lies at k = (0.000, 0.000, 0.000) in the calculated cell's axes in the down spin, and is 73% Cu d, 15% Co d and 10% Cl p. Its inverse masses along x, y and z are 0.04, 0.03 and 0.08 per electron mass.
The conduction bottom lies at k = (0.333, 0.000, 0.500) in the calculated cell's axes in the down spin, and is 54% Cl p, 33% P s, 6% Cl s and 5% Co d. Its inverse masses along x, y and z are 0.03, 0.03 and 0.02 per electron mass.
The net moment's size is 6.00 μB for the 54 atoms, with Co 2.41 to 2.48 and Cu 0.00 to 0.06 in the atoms' spheres.
The relaxation and the bands in r²SCAN+rVV10 took 122.5 CPU core-hours.

S2779, an ordered state, has 54 atoms in the cell that was calculated.
Relaxed:
P1; a 7.021, b 9.239, c 20.131, α 87.2, β 87.7, γ 78.8
Al 0.925 0.739 0.182
Al 0.867 0.371 0.953
Al 0.418 0.423 0.529
Co 0.983 0.721 0.546
Co 0.357 0.415 0.818
Cu 0.261 0.049 0.710
Cu 0.912 0.050 0.114
Cu 0.771 0.087 0.621
Cu 0.743 0.050 0.793
Cu 0.567 0.740 0.889
Cu 0.511 0.750 0.686
Cu 0.027 0.746 0.814
Cu 0.628 0.651 0.412
Cu 0.847 0.425 0.708
B 0.961 0.240 0.308
B 0.469 0.454 0.197
P 0.249 0.000 0.992
P 0.435 0.851 0.385
Cl 0.508 0.984 0.633
Cl 0.314 0.116 0.070
Cl 0.465 0.958 0.297
Cl 0.528 0.968 0.942
Cl 0.418 0.166 0.784
Cl 0.131 0.291 0.357
Cl 0.472 0.265 0.198
Cl 0.695 0.331 0.569
Cl 0.690 0.318 0.875
Cl 0.266 0.794 0.034
Cl 0.152 0.836 0.384
Cl 0.184 0.821 0.710
Cl 0.825 0.642 0.636
Cl 0.693 0.883 0.128
Cl 0.845 0.660 0.279
Cl 0.784 0.605 0.967
Cl 0.685 0.806 0.787
Cl 0.435 0.006 0.453
Cl 0.106 0.906 0.191
Cl 0.962 0.965 0.541
Cl 0.988 0.967 0.863
Cl 0.571 0.540 0.131
Cl 0.472 0.446 0.423
Cl 0.515 0.495 0.723
Cl 0.204 0.301 0.559
Cl 0.060 0.563 0.122
Cl 0.966 0.280 0.223
Cl 0.172 0.317 0.927
Cl 0.039 0.503 0.782
Cl 0.910 0.595 0.461
Cl 0.370 0.555 0.265
Cl 0.326 0.653 0.558
Cl 0.310 0.634 0.877
Cl 0.799 0.238 0.040
Cl 0.782 0.154 0.344
Cl 0.926 0.173 0.708
Al has 4 Cl at 2.10–2.20 Å; Co has 4 or 6 Cl at 2.23–2.71 Å; Cu has 2 to 5 Cl at 2.20–2.53 Å; B has 3 Cl at 1.73–1.74 Å; P has 3 Cl at 2.01–2.14 Å; Cu–P contacts of 2.13 Å.
By those neighbours, no two Al share an anion; no two Co share an anion; the Cu polyhedra share corners and edges with one another and form isolated groups and sheets; no two B share an anion; no two P share an anion. All the bonds between cations and anions together form isolated groups and sheets.
Volume 23.68 Å³/atom. Energy +12.4 meV/atom above DFT's lowest, where the learned potential had +31.1 above its own lowest of these.
On the final k-mesh, 4×3×1, the largest force is 0.026 eV/Å.
The gap is 0.07 eV, and direct.
The valence top lies at k = (0.000, 0.000, 0.000) in the calculated cell's axes in the down spin, and is 82% Cu d and 14% Cl p. Its inverse masses along x, y and z are 0.70, 0.80 and 0.01 per electron mass.
The conduction bottom lies at k = (0.000, 0.000, 0.000) in the calculated cell's axes in the down spin, and is 80% Cu d and 16% Cl p. Its inverse masses along x, y and z are 1.06, 0.49 and 0.00 per electron mass.
The net moment's size is 8.00 μB for the 54 atoms, with Cl 0.00 to 0.07, Co 2.50 to 2.53 and Cu 0.01 to 0.35 in the atoms' spheres.
The relaxation and the bands in r²SCAN+rVV10 took 273.68 CPU core-hours.

S356, an ordered state, has 54 atoms in the cell that was calculated.
Relaxed:
P1; a 11.337, b 11.471, c 11.633, α 68.0, β 65.8, γ 68.6
Al 0.800 0.447 0.099
Al 0.136 0.774 0.418
Al 0.904 0.220 0.551
Co 0.465 0.110 0.775
Co 0.241 0.564 0.855
Cu 0.175 0.123 0.683
Cu 0.799 0.935 0.606
Cu 0.504 0.479 0.016
Cu 0.195 0.707 0.099
Cu 0.138 0.270 0.933
Cu 0.297 0.376 0.078
Cu 0.627 0.280 0.429
Cu 0.303 0.446 0.592
Cu 0.436 0.785 0.767
B 0.995 0.012 0.995
B 0.359 0.302 0.349
P 0.578 0.893 0.200
P 0.627 0.706 0.643
Cl 0.145 0.471 0.786
Cl 0.025 0.185 0.866
Cl 0.235 0.325 0.513
Cl 0.775 0.584 0.715
Cl 0.941 0.938 0.921
Cl 0.826 0.630 0.972
Cl 0.996 0.782 0.611
Cl 0.651 0.955 0.800
Cl 0.712 0.360 0.027
Cl 0.600 0.063 0.085
Cl 0.765 0.243 0.734
Cl 0.445 0.427 0.879
Cl 0.506 0.818 0.127
Cl 0.384 0.462 0.246
Cl 0.428 0.699 0.983
Cl 0.164 0.926 0.008
Cl 0.287 0.235 0.275
Cl 0.167 0.957 0.298
Cl 0.330 0.148 0.970
Cl 0.980 0.310 0.131
Cl 0.071 0.685 0.328
Cl 0.945 0.395 0.417
Cl 0.122 0.565 0.069
Cl 0.750 0.780 0.215
Cl 0.828 0.134 0.458
Cl 0.726 0.846 0.494
Cl 0.880 0.044 0.149
Cl 0.520 0.187 0.366
Cl 0.621 0.603 0.536
Cl 0.494 0.306 0.631
Cl 0.664 0.475 0.289
Cl 0.324 0.645 0.449
Cl 0.383 0.014 0.692
Cl 0.267 0.758 0.726
Cl 0.457 0.910 0.373
Cl 0.084 0.070 0.574
Al has 4 Cl at 2.10–2.25 Å; Co has 4 Cl at 2.22–2.33 Å; Cu has 3 or 4 Cl at 2.22–2.53 Å; B has 4 Cl at 1.80–2.04 Å; P has 3 or 4 Cl at 1.94–2.12 Å; Cu–P contacts of 2.14 Å.
By those neighbours, no two Al share an anion; no two Co share an anion; the Cu polyhedra share corners with one another and form isolated groups; no two B share an anion; no two P share an anion. All the bonds between cations and anions together form isolated groups and a three-dimensional network.
Volume 22.94 Å³/atom. Energy +10.1 meV/atom above DFT's lowest, where the learned potential had +9.7 above its own lowest of these.
On the final k-mesh, 3×3×3, the largest force is 0.025 eV/Å.
The gap is 1.17 eV, and the smallest direct one 1.18 eV.
The valence top lies at k = (0.000, 0.000, 0.000) in the calculated cell's axes in the down spin, and is 86% Cu d and 10% Cl p. Its inverse masses along x, y and z are 0.06, 0.07 and 0.01 per electron mass.
The conduction bottom lies at k = (0.333, -0.333, 0.333) in the calculated cell's axes in the down spin, and is 57% Co d, 22% Cl p, 11% P s and 6% Cu d. Its inverse masses along x, y and z are 0.03, 0.10 and 0.18 per electron mass.
The net moment's size is 6.00 μB for the 54 atoms, with Co 2.45 to 2.47 and Cu 0.01 to 0.05 in the atoms' spheres.
The relaxation and the bands in r²SCAN+rVV10 took 11609 s on 60 CPU cores (Intel(R) Xeon(R) Processor).

S369, an ordered state, has 54 atoms in the cell that was calculated.
Relaxed:
P1; a 11.284, b 11.596, c 11.775, α 75.3, β 68.0, γ 68.0
Al 0.198 0.040 0.306
Al 0.295 0.459 0.178
Al 0.751 0.262 0.218
Co 0.952 0.166 0.764
Co 0.017 0.900 0.600
Cu 0.120 0.278 0.487
Cu 0.266 0.230 0.740
Cu 0.424 0.368 0.459
Cu 0.659 0.062 0.815
Cu 0.618 0.307 0.953
Cu 0.960 0.643 0.542
Cu 0.086 0.109 0.032
Cu 0.207 0.689 0.384
Cu 0.719 0.748 0.675
B 0.410 0.934 0.874
B 0.501 0.363 0.709
P 0.638 0.760 0.533
P 0.911 0.660 0.021
Cl 0.911 0.288 0.597
Cl 0.770 0.113 0.911
Cl 0.045 0.240 0.863
Cl 0.100 0.978 0.704
Cl 0.171 0.174 0.146
Cl 0.997 0.036 0.423
Cl 0.286 0.099 0.405
Cl 0.318 0.855 0.262
Cl 0.405 0.027 0.721
Cl 0.242 0.921 0.972
Cl 0.476 0.008 0.953
Cl 0.522 0.769 0.856
Cl 0.656 0.895 0.384
Cl 0.440 0.778 0.581
Cl 0.799 0.903 0.694
Cl 0.724 0.599 0.454
Cl 0.002 0.770 0.893
Cl 0.726 0.708 0.019
Cl 0.911 0.685 0.178
Cl 0.004 0.487 0.990
Cl 0.002 0.747 0.361
Cl 0.874 0.567 0.728
Cl 0.170 0.711 0.581
Cl 0.217 0.360 0.571
Cl 0.265 0.595 0.026
Cl 0.111 0.426 0.302
Cl 0.378 0.530 0.280
Cl 0.432 0.282 0.118
Cl 0.465 0.475 0.573
Cl 0.345 0.336 0.826
Cl 0.575 0.435 0.782
Cl 0.621 0.214 0.652
Cl 0.707 0.388 0.057
Cl 0.579 0.212 0.354
Cl 0.826 0.353 0.297
Cl 0.884 0.079 0.165
Al has 4 Cl at 2.11–2.22 Å; Co has 4 Cl at 2.21–2.31 Å; Cu has 2 to 4 Cl at 2.14–2.53 Å; B has 4 Cl at 1.85–1.88 Å; P has 3 or 4 Cl at 1.94–2.04 Å; Cu–P contacts of 2.14 Å.
By those neighbours, no two Al share an anion; the Co polyhedra share corners with one another and form isolated groups; the Cu polyhedra share corners with one another and form isolated groups; no two B share an anion; no two P share an anion. All the bonds between cations and anions together form isolated groups and a three-dimensional network.
Volume 24.33 Å³/atom. Energy +11.2 meV/atom above DFT's lowest, where the learned potential had +9.9 above its own lowest of these.
On the final k-mesh, 3×2×2, the largest force is 0.047 eV/Å.
The gap is 0.71 eV, and the smallest direct one 0.72 eV.
The valence top lies at k = (0.000, 0.000, 0.500) in the calculated cell's axes in the down spin, and is 85% Cu d and 10% Cl p. Its inverse masses along x, y and z are 0.03, 0.03 and 0.01 per electron mass.
The conduction bottom lies at k = (0.000, 0.500, 0.000) in the calculated cell's axes in the down spin, and is 85% Co d, 7% Cl p and 6% Cu d. Its inverse masses along x, y and z are 0.06, 0.10 and 0.07 per electron mass.
The net moment's size is 6.00 μB for the 54 atoms, with Cl 0.00 to 0.08, Co 2.46 to 2.48 and Cu 0.00 to 0.06 in the atoms' spheres.
The relaxation and the bands in r²SCAN+rVV10 took 7422 s on 60 CPU cores (Intel(R) Xeon(R) Processor).

S399, an ordered state, has 54 atoms in the cell that was calculated.
Its relaxation, from the learned potential's structure, with the volume in Å³/atom, the pressure in GPa, the largest force in eV/Å and the energy in meV/atom above the last step's:
24.461 -0.36 0.669 +4.42
23.975 -0.10 0.672 +3.57
23.721 +0.03 0.168 +0.49
23.653 +0.06 0.057 +0.10
23.646 +0.06 0.144 +0.14
23.672 +0.03 0.080 +0.05
23.635 +0.07 0.026 0.00
Relaxed:
P1; a 11.467, b 11.583, c 11.756, α 67.9, β 65.9, γ 68.3
Al 0.821 0.826 0.822
Al 0.572 0.279 0.941
Al 0.032 0.378 0.732
Co 0.090 0.164 0.316
Co 0.923 0.634 0.270
Cu 0.903 0.120 0.746
Cu 0.481 0.980 0.995
Cu 0.852 0.733 0.525
Cu 0.075 0.346 0.410
Cu 0.140 0.262 0.016
Cu 0.202 0.457 0.156
Cu 0.682 0.565 0.899
Cu 0.228 0.024 0.100
Cu 0.690 0.858 0.394
B 0.370 0.718 0.062
B 0.327 0.923 0.595
P 0.720 0.045 0.338
P 0.477 0.507 0.492
Cl 0.216 0.837 0.042
Cl 0.458 0.781 0.124
Cl 0.476 0.693 0.900
Cl 0.344 0.562 0.180
Cl 0.637 0.952 0.793
Cl 0.900 0.919 0.891
Cl 0.955 0.789 0.641
Cl 0.790 0.647 0.967
Cl 0.034 0.126 0.539
Cl 0.341 0.036 0.650
Cl 0.398 0.925 0.431
Cl 0.245 0.805 0.704
Cl 0.558 0.198 0.327
Cl 0.787 0.090 0.449
Cl 0.855 0.083 0.161
Cl 0.637 0.773 0.608
Cl 0.974 0.306 0.181
Cl 0.263 0.257 0.267
Cl 0.317 0.139 0.907
Cl 0.145 0.960 0.307
Cl 0.387 0.409 0.924
Cl 0.662 0.357 0.015
Cl 0.697 0.259 0.749
Cl 0.558 0.090 0.070
Cl 0.845 0.506 0.710
Cl 0.107 0.447 0.826
Cl 0.167 0.378 0.540
Cl 0.009 0.188 0.840
Cl 0.310 0.624 0.468
Cl 0.543 0.582 0.569
Cl 0.604 0.485 0.325
Cl 0.450 0.339 0.604
Cl 0.725 0.767 0.244
Cl 0.870 0.456 0.424
Cl 0.058 0.610 0.072
Cl 0.019 0.711 0.353
Al has 4 Cl at 2.13–2.17 Å; Co has 4 Cl at 2.24–2.35 Å; Cu has 2 to 4 Cl at 2.16–2.56 Å; B has 3 or 4 Cl at 1.73–1.91 Å; P has 3 or 4 Cl at 1.94–2.05 Å; Cu–P contacts of 2.13 Å; Cu–Cu contacts of 2.51 Å.
By those neighbours, no two Al share an anion; no two Co share an anion; the Cu polyhedra share corners with one another and form isolated groups; no two B share an anion; no two P share an anion. All the bonds between cations and anions together form isolated groups and a three-dimensional network.

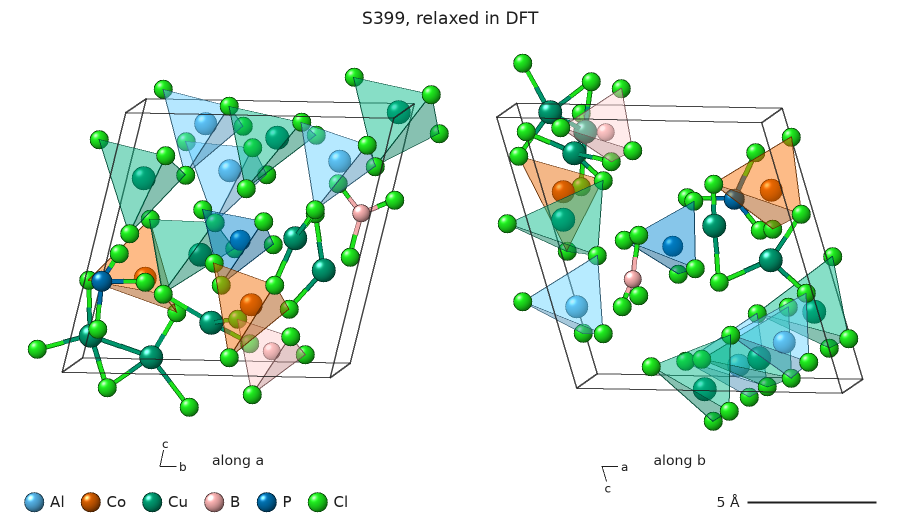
S399, relaxed in DFT, seen along a (left) and along b (right), with its conventional cell outlined. Polyhedra are drawn round Al, Co, Cu, B and P where four to nine neighbours enclose it.

Volume 23.64 Å³/atom. Energy +4.8 meV/atom above DFT's lowest, where the learned potential had +10.2 above its own lowest of these.
On the final k-mesh, 3×3×3, the largest force is 0.024 eV/Å.
The gap is 1.13 eV, and the smallest direct one 1.15 eV.
The valence top lies at k = (-0.333, -0.333, 0.333) in the calculated cell's axes in the down spin, and is 72% Cu d, 14% Co d and 12% Cl p. Its inverse masses along x, y and z are 0.04, 0.08 and 0.06 per electron mass.
The conduction bottom lies at k = (0.000, 0.000, 0.000) in the calculated cell's axes in the down spin, and is 52% Cl p, 31% P s, 8% Co d and 6% Cl s. Its inverse masses along x, y and z are 0.13, 0.04 and 0.20 per electron mass.
The net moment's size is 6.00 μB for the 54 atoms, with Co 2.44 to 2.49 and Cu 0.00 to 0.08 in the atoms' spheres.
The relaxation and the bands in r²SCAN+rVV10 took 11589 s on 60 CPU cores (Intel(R) Xeon(R) Processor).
The density of states per eV and atom, smeared by 0.1 eV, against the energy in eV from the valence top. An orbital's share counts only what lies in the atoms' spheres. Energies with no states are left out. Columns: total, P p, Cl p, Co d, Cu d, up, down.
-7.4: 0.03 0.00 0.01 0.00 0.00 0.02 0.02
-7.2: 0.22 0.00 0.06 0.00 0.00 0.11 0.11
-7.0: 0.51 0.02 0.14 0.00 0.00 0.26 0.26
-6.8: 0.34 0.01 0.10 0.00 0.00 0.17 0.17
-6.6: 0.29 0.00 0.09 0.00 0.00 0.15 0.14
-6.4: 0.46 0.01 0.13 0.00 0.01 0.24 0.22
-6.2: 0.56 0.00 0.17 0.00 0.01 0.28 0.27
-6.0: 0.58 0.00 0.19 0.00 0.01 0.30 0.29
-5.8: 0.69 0.00 0.23 0.01 0.02 0.36 0.34
-5.6: 0.69 0.00 0.22 0.02 0.02 0.37 0.32
-5.4: 0.75 0.00 0.23 0.02 0.02 0.41 0.34
-5.2: 0.85 0.00 0.26 0.04 0.03 0.45 0.40
-5.0: 0.85 0.00 0.26 0.06 0.03 0.48 0.37
-4.8: 1.01 0.00 0.33 0.07 0.05 0.57 0.44
-4.6: 1.20 0.00 0.42 0.03 0.06 0.59 0.60
-4.4: 1.05 0.00 0.37 0.02 0.06 0.51 0.54
-4.2: 1.05 0.00 0.37 0.02 0.07 0.47 0.58
-4.0: 1.12 0.00 0.40 0.02 0.08 0.53 0.58
-3.8: 1.16 0.00 0.41 0.02 0.09 0.56 0.61
-3.6: 1.17 0.00 0.43 0.02 0.09 0.57 0.60
-3.4: 1.26 0.00 0.48 0.02 0.08 0.63 0.63
-3.2: 1.17 0.00 0.45 0.02 0.06 0.57 0.59
-3.0: 1.04 0.00 0.40 0.03 0.06 0.52 0.52
-2.8: 0.61 0.00 0.22 0.04 0.05 0.30 0.31
-2.6: 0.39 0.00 0.14 0.03 0.03 0.20 0.19
-2.4: 0.21 0.00 0.03 0.08 0.06 0.20 0.01
-2.2: 0.30 0.00 0.03 0.11 0.09 0.27 0.03
-2.0: 0.54 0.00 0.05 0.11 0.28 0.34 0.19
-1.8: 0.40 0.00 0.03 0.05 0.24 0.27 0.13
-1.6: 0.41 0.00 0.02 0.02 0.31 0.16 0.24
-1.4: 0.58 0.00 0.03 0.03 0.43 0.29 0.28
-1.2: 0.81 0.00 0.03 0.05 0.63 0.37 0.44
-1.0: 1.23 0.00 0.05 0.07 0.98 0.58 0.65
-0.8: 1.63 0.00 0.07 0.07 1.30 0.81 0.82
-0.6: 1.38 0.00 0.08 0.06 1.05 0.67 0.70
-0.4: 1.04 0.00 0.08 0.05 0.76 0.49 0.55
-0.2: 0.76 0.00 0.06 0.02 0.55 0.39 0.36
0.0: 0.20 0.00 0.02 0.01 0.13 0.07 0.13
0.2: 0.01 0.00 0.00 0.00 0.01 0.00 0.01
1.0: 0.04 0.00 0.01 0.00 0.00 0.02 0.02
1.2: 0.17 0.00 0.04 0.03 0.00 0.07 0.10
1.4: 0.14 0.00 0.01 0.09 0.01 0.00 0.13
1.6: 0.08 0.00 0.00 0.06 0.00 0.00 0.08
1.8: 0.24 0.00 0.01 0.17 0.01 0.00 0.24
2.0: 0.07 0.00 0.00 0.05 0.00 0.00 0.07
2.4: 0.13 0.02 0.02 0.00 0.00 0.07 0.06
2.6: 0.54 0.06 0.08 0.00 0.01 0.27 0.26
2.8: 0.27 0.02 0.04 0.00 0.01 0.13 0.14
3.0: 0.18 0.01 0.02 0.00 0.01 0.09 0.09
3.2: 0.19 0.02 0.02 0.00 0.01 0.10 0.09
3.4: 0.12 0.00 0.01 0.00 0.01 0.06 0.06
3.6: 0.07 0.00 0.01 0.00 0.01 0.03 0.04
3.8: 0.15 0.00 0.02 0.00 0.01 0.08 0.06
4.0: 0.19 0.00 0.02 0.00 0.01 0.09 0.10
4.2: 0.21 0.00 0.02 0.00 0.01 0.11 0.10
4.4: 0.33 0.00 0.03 0.00 0.01 0.17 0.16
4.6: 0.36 0.00 0.03 0.00 0.01 0.18 0.18
4.8: 0.39 0.00 0.04 0.00 0.01 0.20 0.19
5.0: 0.41 0.00 0.04 0.00 0.01 0.20 0.21
5.2: 0.47 0.00 0.04 0.00 0.01 0.24 0.24
5.4: 0.56 0.00 0.05 0.00 0.01 0.28 0.28
5.6: 0.59 0.00 0.05 0.00 0.01 0.30 0.29
5.8: 0.60 0.00 0.05 0.00 0.01 0.31 0.29
6.0: 0.61 0.00 0.05 0.00 0.01 0.31 0.30
6.2: 0.55 0.00 0.04 0.00 0.01 0.27 0.28
6.4: 0.53 0.00 0.04 0.00 0.01 0.26 0.27
6.6: 0.58 0.00 0.04 0.00 0.01 0.29 0.28
6.8: 0.57 0.00 0.04 0.00 0.01 0.29 0.28
7.0: 0.55 0.00 0.04 0.00 0.01 0.27 0.28
7.2: 0.41 0.00 0.03 0.00 0.01 0.20 0.22

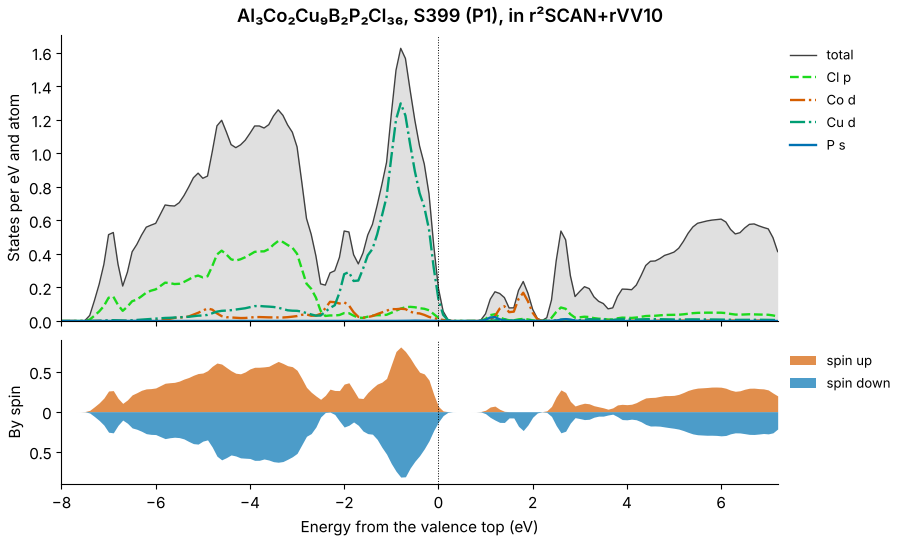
Density of states of S399, smeared by 0.1 eV. The gap on the k-mesh is 1.13 eV. The valence top has most weight on Cu d, and the conduction bottom on Cl p. No bands along a path were calculated for this cell of 54 atoms.

S476, an ordered state, has 54 atoms in the cell that was calculated.
Relaxed:
P1; a 11.135, b 11.436, c 12.395, α 76.1, β 64.9, γ 68.7
Al 0.242 0.621 0.899
Al 0.819 0.863 0.753
Al 0.672 0.429 0.072
Co 0.596 0.956 0.256
Co 0.485 0.457 0.582
Cu 0.866 0.800 0.081
Cu 0.770 0.616 0.375
Cu 0.564 0.128 0.690
Cu 0.720 0.934 0.475
Cu 0.580 0.430 0.841
Cu 0.647 0.725 0.140
Cu 0.556 0.155 0.442
Cu 0.170 0.704 0.612
Cu 0.416 0.516 0.387
B 0.080 0.651 0.393
B 0.934 0.292 0.694
P 0.109 0.154 0.212
P 0.385 0.061 0.764
Cl 0.103 0.807 0.942
Cl 0.191 0.554 0.778
Cl 0.229 0.495 0.054
Cl 0.452 0.636 0.802
Cl 0.973 0.316 0.253
Cl 0.041 0.067 0.143
Cl 0.132 0.054 0.357
Cl 0.286 0.178 0.098
Cl 0.989 0.820 0.368
Cl 0.008 0.550 0.356
Cl 0.065 0.602 0.552
Cl 0.267 0.624 0.290
Cl 0.075 0.271 0.560
Cl 0.841 0.612 0.167
Cl 0.912 0.168 0.805
Cl 0.812 0.443 0.717
Cl 0.678 0.034 0.831
Cl 0.721 0.805 0.666
Cl 0.854 0.721 0.890
Cl 0.015 0.901 0.636
Cl 0.566 0.625 0.043
Cl 0.582 0.323 0.021
Cl 0.626 0.387 0.264
Cl 0.890 0.381 0.985
Cl 0.445 0.134 0.343
Cl 0.469 0.889 0.194
Cl 0.644 0.819 0.413
Cl 0.785 0.000 0.109
Cl 0.400 0.660 0.501
Cl 0.380 0.347 0.535
Cl 0.506 0.328 0.752
Cl 0.712 0.446 0.486
Cl 0.204 0.198 0.832
Cl 0.337 0.979 0.665
Cl 0.381 0.932 0.909
Cl 0.733 0.117 0.498
Al has 4 Cl at 2.10–2.18 Å; Co has 4 Cl at 2.26–2.33 Å; Cu has 3 or 4 Cl at 2.16–2.65 Å; B has 3 or 4 Cl at 1.72–1.89 Å; P has 3 or 4 Cl at 1.94–2.04 Å; Cu–P contacts of 2.15 Å.
By those neighbours, no two Al share an anion; no two Co share an anion; the Cu polyhedra share corners with one another and form isolated groups; no two B share an anion; no two P share an anion. All the bonds between cations and anions together form isolated groups and a three-dimensional network.
Volume 24.53 Å³/atom. Energy +13.0 meV/atom above DFT's lowest, where the learned potential had +11.2 above its own lowest of these.
On the final k-mesh, 3×2×2, the largest force is 0.040 eV/Å.
The gap is 0.94 eV, and the smallest direct one 0.95 eV.
The valence top lies at k = (0.000, 0.500, 0.000) in the calculated cell's axes in the down spin, and is 80% Cu d, 10% Cl p and 8% Co d. Its inverse masses along x, y and z are 0.12, 0.07 and 0.04 per electron mass.
The conduction bottom lies at k = (0.000, 0.500, 0.500) in the calculated cell's axes in the down spin, and is 35% Co d, 35% Cl p, 20% P s, 5% Cu d and 4% Cl s. Its inverse masses along x, y and z are 0.13, 0.00 and 0.07 per electron mass.
The net moment's size is 6.00 μB for the 54 atoms, with Co 2.46 to 2.47 and Cu 0.00 to 0.07 in the atoms' spheres.
The relaxation and the bands in r²SCAN+rVV10 took 15051 s on 60 CPU cores (Intel(R) Xeon(R) Processor), not counting earlier runs of it.

S500, an ordered state of polymorph S476, has 54 atoms in the cell that was calculated.
Relaxed:
P1; a 11.133, b 11.472, c 12.443, α 75.2, β 64.4, γ 68.5
Al 0.241 0.614 0.899
Al 0.818 0.857 0.753
Al 0.672 0.423 0.067
Co 0.599 0.949 0.258
Co 0.492 0.444 0.575
Cu 0.869 0.792 0.095
Cu 0.766 0.611 0.380
Cu 0.564 0.123 0.688
Cu 0.730 0.921 0.472
Cu 0.580 0.421 0.837
Cu 0.659 0.719 0.111
Cu 0.559 0.144 0.437
Cu 0.171 0.691 0.615
Cu 0.417 0.507 0.383
B 0.079 0.647 0.395
B 0.935 0.284 0.690
P 0.117 0.150 0.204
P 0.385 0.054 0.763
Cl 0.103 0.799 0.944
Cl 0.182 0.547 0.787
Cl 0.236 0.487 0.055
Cl 0.452 0.628 0.796
Cl 0.989 0.317 0.235
Cl 0.042 0.065 0.141
Cl 0.135 0.054 0.353
Cl 0.298 0.164 0.088
Cl 0.988 0.818 0.370
Cl 0.005 0.550 0.356
Cl 0.065 0.594 0.552
Cl 0.266 0.622 0.290
Cl 0.077 0.265 0.555
Cl 0.836 0.606 0.171
Cl 0.916 0.160 0.802
Cl 0.811 0.434 0.712
Cl 0.679 0.029 0.828
Cl 0.721 0.798 0.669
Cl 0.848 0.718 0.895
Cl 0.018 0.890 0.635
Cl 0.561 0.618 0.037
Cl 0.586 0.313 0.016
Cl 0.628 0.380 0.258
Cl 0.890 0.380 0.978
Cl 0.444 0.127 0.341
Cl 0.483 0.881 0.188
Cl 0.641 0.811 0.418
Cl 0.793 0.993 0.115
Cl 0.401 0.648 0.500
Cl 0.381 0.337 0.532
Cl 0.502 0.322 0.751
Cl 0.719 0.431 0.478
Cl 0.203 0.190 0.832
Cl 0.338 0.973 0.664
Cl 0.382 0.922 0.908
Cl 0.732 0.108 0.495
Al has 4 Cl at 2.10–2.18 Å; Co has 4 Cl at 2.25–2.31 Å; Cu has 3 or 4 Cl at 2.18–2.60 Å; B has 3 or 4 Cl at 1.72–1.88 Å; P has 3 or 4 Cl at 1.94–2.04 Å; Cu–P contacts of 2.15 Å.
By those neighbours, no two Al share an anion; no two Co share an anion; the Cu polyhedra share corners with one another and form isolated groups; no two B share an anion; no two P share an anion. All the bonds between cations and anions together form isolated groups and a three-dimensional network.
Volume 24.53 Å³/atom. Energy +13.0 meV/atom above DFT's lowest, where the learned potential had +11.4 above its own lowest of these.
On the final k-mesh, 3×2×2, the largest force is 0.042 eV/Å.
The gap is 0.95 eV, and direct to within 0.005 eV.
The valence top lies at k = (0.333, 0.500, 0.000) in the calculated cell's axes in the down spin, and is 82% Cu d, 10% Cl p and 6% Co d. Its inverse masses along x, y and z are 0.00, 0.10 and 0.02 per electron mass.
The conduction bottom lies at k = (0.000, 0.500, 0.500) in the calculated cell's axes in the down spin, and is 45% Cl p, 28% P s, 18% Co d and 5% Cl s. Its inverse masses along x, y and z are 0.14, 0.01 and 0.08 per electron mass.
The net moment's size is 6.00 μB for the 54 atoms, with Co 2.45 to 2.47 and Cu 0.01 to 0.07 in the atoms' spheres.
The relaxation and the bands in r²SCAN+rVV10 took 4085 s on 60 CPU cores (Intel(R) Xeon(R) Processor), not counting earlier runs of it.

S647, an ordered state, has 54 atoms in the cell that was calculated.
Relaxed:
P1; a 11.489, b 11.566, c 11.847, α 64.4, β 68.2, γ 68.9
Al 0.383 0.063 0.717
Al 0.482 0.513 0.520
Al 0.713 0.403 0.066
Co 0.262 0.602 0.964
Co 0.994 0.131 0.622
Cu 0.130 0.867 0.803
Cu 0.054 0.400 0.027
Cu 0.083 0.457 0.332
Cu 0.155 0.402 0.548
Cu 0.543 0.733 0.891
Cu 0.612 0.454 0.779
Cu 0.867 0.348 0.724
Cu 0.857 0.377 0.367
Cu 0.289 0.539 0.292
B 0.755 0.861 0.865
B 0.046 0.726 0.409
P 0.148 0.198 0.100
P 0.598 0.954 0.287
Cl 0.965 0.492 0.186
Cl 0.137 0.110 0.293
Cl 0.344 0.170 0.027
Cl 0.104 0.063 0.068
Cl 0.132 0.787 0.003
Cl 0.296 0.447 0.161
Cl 0.454 0.641 0.821
Cl 0.180 0.533 0.866
Cl 0.244 0.243 0.739
Cl 0.405 0.929 0.910
Cl 0.561 0.095 0.585
Cl 0.311 0.964 0.649
Cl 0.355 0.692 0.538
Cl 0.513 0.368 0.704
Cl 0.660 0.555 0.381
Cl 0.414 0.419 0.437
Cl 0.479 0.119 0.303
Cl 0.627 0.833 0.454
Cl 0.762 0.986 0.166
Cl 0.523 0.879 0.219
Cl 0.582 0.586 0.091
Cl 0.751 0.266 0.244
Cl 0.891 0.444 0.924
Cl 0.626 0.321 0.992
Cl 0.683 0.025 0.850
Cl 0.836 0.759 0.984
Cl 0.742 0.791 0.764
Cl 0.774 0.546 0.634
Cl 0.822 0.214 0.541
Cl 0.952 0.148 0.819
Cl 0.146 0.256 0.477
Cl 0.036 0.914 0.654
Cl 0.943 0.879 0.428
Cl 0.076 0.599 0.570
Cl 0.209 0.749 0.293
Cl 0.970 0.662 0.340
Al has 4 Cl at 2.10–2.21 Å; Co has 4 Cl at 2.23–2.36 Å; Cu has 2 to 4 Cl at 2.12–2.53 Å; B has 3 or 4 Cl at 1.73–1.90 Å; P has 3 or 4 Cl at 1.94–2.05 Å; Cu–P contacts of 2.12 Å.
By those neighbours, no two Al share an anion; no two Co share an anion; the Cu polyhedra share corners with one another and form isolated groups; no two B share an anion; no two P share an anion. All the bonds between cations and anions together form isolated groups and a three-dimensional network.
Volume 23.73 Å³/atom. Energy +10.3 meV/atom above DFT's lowest, where the learned potential had +12.7 above its own lowest of these.
On the final k-mesh, 3×3×3, the largest force is 0.018 eV/Å.
The gap is 1.03 eV, and direct to within 0.005 eV.
The valence top lies at k = (0.000, 0.333, 0.000) in the calculated cell's axes in the down spin, and is 82% Cu d, 10% Cl p and 3% Co d. Its inverse masses along x, y and z are 0.04, 0.02 and 0.08 per electron mass.
The conduction bottom lies at k = (0.333, 0.000, 0.000) in the calculated cell's axes in the down spin, and is 53% Cl p, 34% P s, 7% Cl s and 5% Co d. Its inverse masses along x, y and z are 0.01, 0.02 and 0.04 per electron mass.
The net moment's size is 6.00 μB for the 54 atoms, with Cl 0.00 to 0.05, Co 2.46 and Cu 0.01 to 0.06 in the atoms' spheres.
The relaxation and the bands in r²SCAN+rVV10 took 8627 s on 60 CPU cores (Intel(R) Xeon(R) Processor), not counting earlier runs of it.

S739, an ordered state, has 54 atoms in the cell that was calculated.
Relaxed:
P1; a 11.463, b 11.792, c 11.873, α 69.0, β 68.1, γ 70.0
Al 0.804 0.535 0.945
Al 0.496 0.474 0.475
Al 0.041 0.719 0.366
Co 0.926 0.260 0.582
Co 0.563 0.023 0.152
Cu 0.754 0.160 0.874
Cu 0.003 0.043 0.384
Cu 0.265 0.089 0.478
Cu 0.509 0.971 0.462
Cu 0.894 0.530 0.677
Cu 0.759 0.613 0.417
Cu 0.702 0.851 0.331
Cu 0.350 0.818 0.352
Cu 0.261 0.300 0.523
B 0.945 0.844 0.829
B 0.372 0.054 0.725
P 0.057 0.151 0.194
P 0.358 0.534 0.945
Cl 0.184 0.947 0.454
Cl 0.249 0.151 0.117
Cl 0.977 0.338 0.174
Cl 0.020 0.121 0.054
Cl 0.948 0.173 0.777
Cl 0.123 0.286 0.439
Cl 0.797 0.454 0.597
Cl 0.847 0.153 0.518
Cl 0.552 0.171 0.968
Cl 0.988 0.430 0.845
Cl 0.842 0.633 0.041
Cl 0.681 0.412 0.060
Cl 0.533 0.337 0.638
Cl 0.668 0.525 0.335
Cl 0.361 0.641 0.526
Cl 0.412 0.407 0.382
Cl 0.349 0.427 0.115
Cl 0.523 0.483 0.827
Cl 0.339 0.706 0.942
Cl 0.219 0.523 0.895
Cl 0.085 0.573 0.527
Cl 0.213 0.772 0.237
Cl 0.901 0.877 0.430
Cl 0.958 0.644 0.279
Cl 0.025 0.852 0.923
Cl 0.027 0.758 0.719
Cl 0.786 0.931 0.835
Cl 0.728 0.667 0.790
Cl 0.604 0.764 0.520
Cl 0.774 0.970 0.151
Cl 0.449 0.128 0.307
Cl 0.510 0.847 0.180
Cl 0.385 0.974 0.882
Cl 0.533 0.057 0.607
Cl 0.267 0.218 0.722
Cl 0.287 0.973 0.677
Al has 4 Cl at 2.10–2.19 Å; Co has 4 Cl at 2.23–2.32 Å; Cu has 2 to 4 Cl at 2.13–2.43 Å; B has 3 or 4 Cl at 1.74–1.91 Å; P has 3 or 4 Cl at 1.94–2.05 Å; Cu–P contacts of 2.13 Å; Cu–Cu contacts of 2.48 Å.
By those neighbours, no two Al share an anion; no two Co share an anion; the Cu polyhedra share corners with one another and form isolated groups; no two B share an anion; no two P share an anion. All the bonds between cations and anions together form isolated groups and a three-dimensional network.
Volume 24.98 Å³/atom. Energy +13.5 meV/atom above DFT's lowest, where the learned potential had +13.3 above its own lowest of these.
On the final k-mesh, 3×2×2, the largest force is 0.028 eV/Å.
The gap is 1.19 eV, and the smallest direct one 1.20 eV.
The valence top lies at k = (0.000, 0.500, 0.000) in the calculated cell's axes in the down spin, and is 84% Cu d, 9% Cl p and 5% Co d. Its inverse masses along x, y and z are 0.05, 0.05 and 0.09 per electron mass.
The conduction bottom lies at k = (0.333, 0.000, 0.000) in the calculated cell's axes in the down spin, and is 49% Cl p, 30% P s, 13% Co d and 6% Cl s. Its inverse masses along x, y and z are 0.01, 0.13 and 0.06 per electron mass.
The net moment's size is 6.00 μB for the 54 atoms, with Co 2.46 in the atoms' spheres.
The relaxation and the bands in r²SCAN+rVV10 took 11328 s on 60 CPU cores (Intel(R) Xeon(R) Processor).

S844, an ordered state, has 54 atoms in the cell that was calculated.
Relaxed:
P1; a 11.576, b 11.894, c 12.205, α 64.4, β 65.2, γ 67.9
Al 0.983 0.065 0.055
Al 0.334 0.361 0.349
Al 0.903 0.254 0.562
Co 0.128 0.817 0.432
Co 0.656 0.667 0.670
Cu 0.805 0.224 0.908
Cu 0.937 0.680 0.656
Cu 0.637 0.136 0.237
Cu 0.542 0.507 0.999
Cu 0.227 0.049 0.455
Cu 0.999 0.560 0.501
Cu 0.570 0.924 0.409
Cu 0.365 0.703 0.628
Cu 0.396 0.885 0.338
B 0.819 0.440 0.157
B 0.683 0.783 0.070
P 0.453 0.157 0.753
P 0.242 0.609 0.808
Cl 0.989 0.255 0.914
Cl 0.136 0.507 0.802
Cl 0.851 0.527 0.707
Cl 0.209 0.413 0.518
Cl 0.786 0.518 0.010
Cl 0.890 0.993 0.987
Cl 0.601 0.034 0.684
Cl 0.000 0.839 0.627
Cl 0.759 0.850 0.908
Cl 0.612 0.297 0.044
Cl 0.340 0.463 0.930
Cl 0.744 0.267 0.736
Cl 0.382 0.532 0.198
Cl 0.851 0.087 0.237
Cl 0.174 0.954 0.057
Cl 0.525 0.698 0.856
Cl 0.180 0.010 0.314
Cl 0.254 0.267 0.293
Cl 0.980 0.376 0.157
Cl 0.439 0.126 0.928
Cl 0.925 0.445 0.435
Cl 0.052 0.736 0.348
Cl 0.770 0.719 0.179
Cl 0.106 0.710 0.923
Cl 0.714 0.846 0.513
Cl 0.858 0.163 0.476
Cl 0.502 0.218 0.405
Cl 0.544 0.002 0.219
Cl 0.473 0.331 0.651
Cl 0.579 0.587 0.585
Cl 0.334 0.696 0.449
Cl 0.688 0.430 0.296
Cl 0.362 0.916 0.578
Cl 0.296 0.137 0.749
Cl 0.074 0.137 0.622
Cl 0.519 0.779 0.120
Al has 4 Cl at 2.10–2.18 Å; Co has 4 Cl at 2.24–2.34 Å; Cu has 2 to 4 Cl at 2.12–2.53 Å; B has 3 Cl at 1.73–1.76 Å; P has 3 or 4 Cl at 1.94–2.06 Å; Cu–P contacts of 2.13 Å.
By those neighbours, no two Al share an anion; no two Co share an anion; the Cu polyhedra share corners with one another and form isolated groups; no two B share an anion; no two P share an anion. All the bonds between cations and anions together form isolated groups and a three-dimensional network.
Volume 24.74 Å³/atom. Energy +14.1 meV/atom above DFT's lowest, where the learned potential had +14.2 above its own lowest of these.
On the final k-mesh, 3×3×3, the largest force is 0.025 eV/Å.
The gap is 0.98 eV, and direct to within 0.005 eV.
The valence top lies at k = (0.333, 0.333, 0.333) in the calculated cell's axes in the down spin, and is 87% Cu d and 10% Cl p. Its inverse masses along x, y and z are 0.01, 0.04 and 0.06 per electron mass.
The conduction bottom lies at k = (0.333, 0.000, 0.000) in the calculated cell's axes in the down spin, and is 50% Cl p, 31% P s, 10% Co d and 6% Cl s. Its inverse masses along x, y and z are 0.04, 0.06 and 0.09 per electron mass.
The net moment's size is 6.00 μB for the 54 atoms, with Co 2.47 in the atoms' spheres.
The relaxation and the bands in r²SCAN+rVV10 took 146.48 CPU core-hours.
